# The electronic structure of K2Na5Li19Cu4Ag2Cl32, state by state (part 2 of 2)

The nominal charges in K2Na5Li19Cu4Ag2Cl32 are K +1, Na +1, Li +1, Cu +1, Ag +1 and Cl -1. A search with a learned interatomic potential found its low states, of which a few were chosen to stand for the rest. The states were relaxed in DFT (VASP 6.6.1, r²SCAN+rVV10, PAW, a cutoff of 600 eV, no spin-orbit coupling and no U), keeping their symmetry. They were picked by the potential's energies, as the lowest states of the close polymorphs and of some unlike ones, with samples of the orderings, so some low states are left out. The relaxations used a coarser k-mesh than the final energies and bands. A structure is given by its space group, its conventional cell in Å and degrees, and one atom of each site, with its Wyckoff position and fractional coordinates. Wave vectors and meshes refer to the primitive cell that was calculated, which isn't always the one printed. An atom's neighbours are those within 1.2 times the distance of its nearest, with each distance scaled by the two atoms' covalent radii, and any within the sum of those radii.

F2-210, an ordering of polymorph F2, has 64 atoms in the cell that was calculated.
Its relaxation, from the learned potential's structure, with the volume in Å³/atom, the pressure in GPa, the largest force in eV/Å and the energy in meV/atom above the last step's:
18.766 +0.36 2.208 +67.15
18.393 +1.00 2.223 +63.11
18.231 +0.98 1.801 +44.30
18.161 +0.93 1.371 +31.31
18.118 +0.99 1.105 +21.55
18.119 +0.94 0.929 +16.44
18.174 +0.74 0.709 +10.67
18.241 +0.58 0.623 +8.17
18.394 +0.33 0.394 +5.07
18.511 +0.25 0.893 +4.93
18.505 +0.20 1.722 +5.84
18.562 -0.11 0.270 +4.18
18.621 -0.06 0.254 +3.85
18.563 +0.23 0.525 +4.60
18.557 +0.06 0.307 +3.09
18.499 +0.26 0.349 +3.74
18.554 +0.04 0.190 +3.25
18.559 +0.13 0.233 +3.56
18.548 +0.13 0.293 +3.47
18.538 +0.18 0.197 +3.18
18.570 +0.06 0.327 +3.06
18.552 +0.13 0.205 +2.76
18.550 +0.11 0.190 +2.95
18.561 +0.09 0.347 +3.08
18.552 +0.11 0.249 +3.22
18.579 +0.08 0.200 +2.91
18.559 +0.07 0.102 +2.31
18.556 +0.16 0.233 +2.65
18.560 +0.09 0.102 +2.23
18.561 +0.11 0.105 +2.22
18.550 +0.17 0.134 +2.45
18.560 +0.09 0.173 +2.16
18.558 +0.13 0.334 +2.35
18.556 +0.08 0.317 +2.29
18.556 +0.06 0.209 +1.90
18.522 +0.19 0.231 +1.59
18.527 +0.26 0.762 +2.06
18.560 +0.15 0.365 +1.71
18.590 -0.02 0.323 +1.41
18.592 +0.08 0.234 +0.87
18.577 +0.14 0.172 +1.11
18.577 +0.13 0.174 +0.91
18.951 -0.47 0.171 +1.55
18.568 +0.19 0.107 +0.16
18.591 +0.10 0.036 0.00
Relaxed:
P1; a 9.771, b 10.372, c 13.228, α 67.9, β 78.3, γ 74.7
K 0.579 0.049 0.467
K 0.907 0.454 0.526
Na 0.196 0.700 0.394
Na 0.313 0.807 0.594
Na 0.165 0.192 0.400
Na 0.057 0.558 0.724
Na 0.185 0.682 0.914
Li 0.067 0.083 0.195
Li 0.692 0.200 0.148
Li 0.320 0.316 0.088
Li 0.434 0.453 0.263
Li 0.937 0.435 0.032
Li 0.068 0.560 0.204
Li 0.687 0.690 0.148
Li 0.316 0.817 0.089
Li 0.944 0.939 0.028
Li 0.558 0.064 0.969
Li 0.436 0.420 0.797
Li 0.559 0.562 0.970
Li 0.185 0.187 0.903
Li 0.802 0.807 0.859
Li 0.807 0.302 0.857
Li 0.667 0.659 0.689
Li 0.686 0.174 0.686
Li 0.431 0.932 0.798
Li 0.056 0.057 0.731
Cu 0.436 0.987 0.244
Cu 0.770 0.337 0.319
Cu 0.530 0.581 0.444
Cu 0.915 0.924 0.582
Ag 0.817 0.817 0.336
Ag 0.312 0.308 0.589
Cl 0.439 0.680 0.792
Cl 0.187 0.943 0.910
Cl 0.054 0.812 0.736
Cl 0.317 0.569 0.093
Cl 0.676 0.918 0.689
Cl 0.438 0.175 0.794
Cl 0.296 0.056 0.612
Cl 0.557 0.812 0.975
Cl 0.926 0.148 0.556
Cl 0.672 0.408 0.700
Cl 0.585 0.342 0.467
Cl 0.807 0.050 0.861
Cl 0.197 0.447 0.386
Cl 0.943 0.740 0.525
Cl 0.830 0.553 0.304
Cl 0.049 0.294 0.738
Cl 0.453 0.679 0.268
Cl 0.251 0.942 0.379
Cl 0.066 0.826 0.201
Cl 0.314 0.551 0.598
Cl 0.669 0.944 0.161
Cl 0.447 0.216 0.259
Cl 0.312 0.065 0.083
Cl 0.599 0.739 0.494
Cl 0.934 0.189 0.027
Cl 0.688 0.448 0.137
Cl 0.558 0.307 0.976
Cl 0.838 0.107 0.312
Cl 0.193 0.423 0.908
Cl 0.927 0.693 0.031
Cl 0.804 0.559 0.853
Cl 0.084 0.323 0.190
K has 6 Cl at 2.90–3.07 Å; Na has 6 Cl at 2.62–3.01 Å; Li has 5 or 6 Cl at 2.37–2.90 Å (uncounted ones from 2.98); Cu has 4 Cl at 2.24–2.62 Å; Ag has 6 Cl at 2.56–2.96 Å.
By those neighbours, no two K share an anion; the Na polyhedra share corners and edges with one another and form chains; the Li polyhedra share corners and edges with one another and form sheets; the Cu polyhedra share corners with one another and form isolated groups; no two Ag share an anion. All the bonds between cations and anions together form a three-dimensional network.

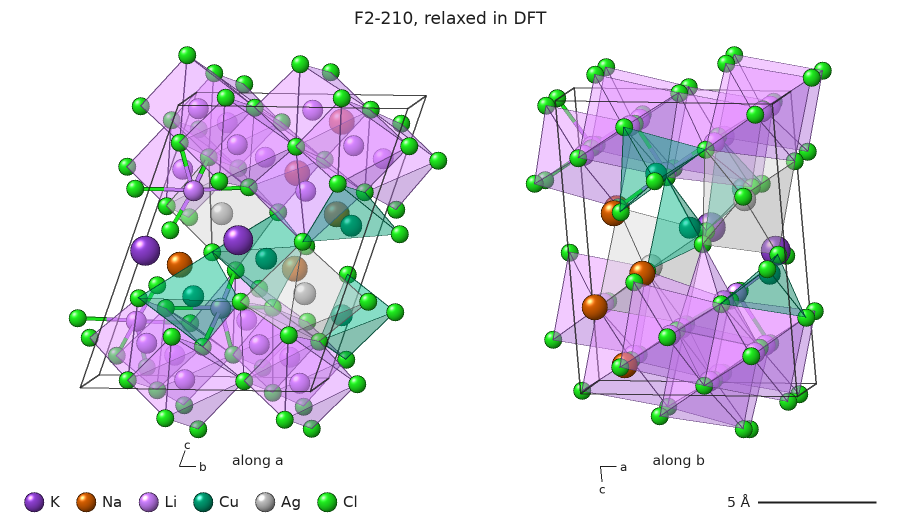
F2-210, relaxed in DFT, seen along a (left) and along b (right), with its conventional cell outlined. Polyhedra are drawn round Li, Cu and Ag where four to nine neighbours enclose it, and the bonds of K and Na are left out.

Volume 18.59 Å³/atom. Energy +4.7 meV/atom above DFT's lowest, where the learned potential had +6.1 above its own lowest of these.
On the final k-mesh, 3×3×2, the largest force is 0.035 eV/Å.
The gap is 2.50 eV, and direct.
The valence top lies at k = (0.000, 0.000, 0.000) in the calculated cell's axes, and is 87% Cu d and 9% Cl p. Its inverse masses along x, y and z are 0.06, 0.10 and 0.00 per electron mass.
The conduction bottom lies at k = (0.000, 0.000, 0.000) in the calculated cell's axes, and is 26% Cl s, 24% Ag s, 19% Cu s, 14% Cl p and 7% K s. Its inverse masses along x, y and z are 1.45, 2.03 and 1.03 per electron mass.
The relaxation and the bands in r²SCAN+rVV10 took 20567 s on 60 CPU cores (Intel(R) Xeon(R) Processor).
In our DFT code, on that code's own k-mesh, r²SCAN without rVV10 gives a gap of 2.54 eV and the hybrid with 33.6% exact exchange 5.87 eV. That share is 1/ε∞, with ε∞ = 2.97 from r²SCAN's linear response for S313, since this one's own ε∞ wasn't calculated. Adding the shift gives 5.83 eV.
The bands nearest the valence top, in eV from it:
Γ: -0.47 -0.43 -0.39 -0.35 -0.26 -0.12 -0.03 0.00 2.50 3.42 3.93 4.27 4.28 4.48 4.66 4.74
X: -0.48 -0.43 -0.39 -0.36 -0.25 -0.12 -0.03 -0.01 2.80 3.30 3.93 4.07 4.37 4.50 4.68 4.84
Y: -0.47 -0.43 -0.40 -0.35 -0.26 -0.12 -0.03 0.00 2.62 3.41 3.97 4.16 4.31 4.53 4.82 4.88
Z: -0.47 -0.43 -0.39 -0.37 -0.23 -0.11 -0.04 -0.02 3.01 3.28 4.02 4.12 4.27 4.38 4.77 4.89
R: -0.48 -0.44 -0.40 -0.37 -0.24 -0.11 -0.04 -0.03 3.11 3.38 3.87 4.05 4.35 4.49 4.87 4.92
T: -0.47 -0.44 -0.38 -0.37 -0.23 -0.11 -0.04 -0.02 3.02 3.29 4.00 4.10 4.25 4.36 4.73 4.88
U: -0.47 -0.43 -0.40 -0.36 -0.23 -0.12 -0.04 -0.03 3.12 3.38 3.93 3.99 4.31 4.47 4.77 5.03
V: -0.48 -0.43 -0.39 -0.36 -0.26 -0.12 -0.03 -0.01 2.82 3.36 3.90 4.16 4.48 4.53 4.86 4.95
0.2 of the way from Γ to X: -0.47 -0.43 -0.39 -0.35 -0.26 -0.12 -0.03 0.00 2.52 3.41 3.93 4.22 4.33 4.48 4.68 4.74
0.4 of the way from Γ to X: -0.48 -0.43 -0.39 -0.35 -0.26 -0.12 -0.03 0.00 2.59 3.39 3.93 4.16 4.37 4.49 4.70 4.79
0.6 of the way from Γ to X: -0.48 -0.43 -0.39 -0.35 -0.25 -0.12 -0.03 -0.01 2.68 3.36 3.93 4.12 4.38 4.50 4.69 4.87
0.8 of the way from Γ to X: -0.48 -0.43 -0.39 -0.36 -0.25 -0.12 -0.03 -0.01 2.76 3.32 3.93 4.08 4.38 4.50 4.68 4.86
0.2 of the way from Y to Γ: -0.47 -0.43 -0.40 -0.35 -0.26 -0.12 -0.03 0.00 2.60 3.41 3.96 4.17 4.31 4.53 4.80 4.87
0.4 of the way from Y to Γ: -0.47 -0.43 -0.40 -0.35 -0.26 -0.12 -0.03 0.00 2.57 3.41 3.95 4.20 4.30 4.52 4.75 4.82
0.6 of the way from Y to Γ: -0.47 -0.43 -0.39 -0.35 -0.26 -0.12 -0.03 0.00 2.54 3.42 3.94 4.24 4.29 4.50 4.70 4.78
0.8 of the way from Y to Γ: -0.47 -0.43 -0.39 -0.35 -0.26 -0.12 -0.03 0.00 2.51 3.42 3.93 4.26 4.29 4.48 4.67 4.75
0.2 of the way from Γ to Z: -0.47 -0.43 -0.39 -0.35 -0.25 -0.12 -0.03 0.00 2.53 3.42 3.94 4.27 4.29 4.46 4.65 4.75
0.4 of the way from Γ to Z: -0.47 -0.43 -0.39 -0.36 -0.25 -0.11 -0.04 -0.01 2.62 3.43 3.96 4.27 4.32 4.40 4.64 4.80
0.6 of the way from Γ to Z: -0.47 -0.43 -0.39 -0.36 -0.24 -0.11 -0.04 -0.01 2.76 3.41 3.98 4.23 4.31 4.35 4.67 4.84
0.8 of the way from Γ to Z: -0.47 -0.43 -0.39 -0.37 -0.24 -0.11 -0.04 -0.02 2.92 3.34 4.01 4.16 4.28 4.37 4.74 4.87
0.2 of the way from R to Γ: -0.48 -0.43 -0.40 -0.36 -0.24 -0.12 -0.04 -0.02 3.01 3.41 3.89 4.09 4.33 4.48 4.87 4.91
0.4 of the way from R to Γ: -0.48 -0.43 -0.39 -0.36 -0.24 -0.12 -0.04 -0.02 2.83 3.43 3.92 4.21 4.30 4.45 4.81 4.90
0.6 of the way from R to Γ: -0.48 -0.43 -0.39 -0.36 -0.25 -0.12 -0.03 -0.01 2.66 3.43 3.93 4.25 4.36 4.42 4.71 4.84
0.8 of the way from R to Γ: -0.48 -0.43 -0.39 -0.35 -0.25 -0.12 -0.03 0.00 2.54 3.42 3.93 4.25 4.33 4.47 4.67 4.75
0.2 of the way from Γ to T: -0.47 -0.43 -0.39 -0.35 -0.25 -0.12 -0.03 0.00 2.53 3.42 3.94 4.26 4.30 4.45 4.65 4.75
0.4 of the way from Γ to T: -0.47 -0.43 -0.39 -0.36 -0.25 -0.11 -0.04 -0.01 2.63 3.43 3.96 4.24 4.32 4.37 4.66 4.77
0.6 of the way from Γ to T: -0.47 -0.43 -0.39 -0.36 -0.24 -0.11 -0.04 -0.01 2.77 3.41 3.98 4.19 4.28 4.35 4.68 4.81
0.8 of the way from Γ to T: -0.47 -0.43 -0.39 -0.37 -0.23 -0.11 -0.04 -0.02 2.93 3.35 3.99 4.12 4.26 4.36 4.72 4.86
0.2 of the way from U to Γ: -0.47 -0.43 -0.40 -0.36 -0.23 -0.12 -0.04 -0.02 3.03 3.39 3.94 4.06 4.29 4.47 4.79 4.99
0.4 of the way from U to Γ: -0.47 -0.43 -0.40 -0.36 -0.24 -0.12 -0.04 -0.02 2.85 3.41 3.95 4.19 4.28 4.45 4.79 4.91
0.6 of the way from U to Γ: -0.48 -0.43 -0.39 -0.36 -0.25 -0.12 -0.03 -0.01 2.68 3.41 3.96 4.22 4.36 4.44 4.70 4.85
0.8 of the way from U to Γ: -0.47 -0.43 -0.39 -0.35 -0.25 -0.12 -0.03 0.00 2.55 3.42 3.94 4.24 4.33 4.49 4.67 4.76
0.2 of the way from Γ to V: -0.47 -0.43 -0.39 -0.35 -0.26 -0.12 -0.03 0.00 2.53 3.42 3.92 4.23 4.33 4.49 4.69 4.76
0.4 of the way from Γ to V: -0.48 -0.43 -0.39 -0.35 -0.26 -0.12 -0.03 0.00 2.60 3.41 3.92 4.20 4.38 4.51 4.73 4.83
0.6 of the way from Γ to V: -0.48 -0.43 -0.40 -0.35 -0.26 -0.12 -0.03 -0.01 2.70 3.39 3.90 4.17 4.42 4.54 4.77 4.89
0.8 of the way from Γ to V: -0.48 -0.43 -0.39 -0.36 -0.26 -0.12 -0.03 -0.01 2.79 3.37 3.90 4.16 4.46 4.54 4.83 4.92
The density of states per eV and atom, smeared by 0.1 eV, against the energy in eV from the valence top. An orbital's share counts only what lies in the atoms' spheres. Energies with no states are left out. Columns: total, Cu d, Ag d, Cl p.
-6.0: 0.09 0.00 0.00 0.02
-5.8: 0.43 0.01 0.01 0.12
-5.6: 0.29 0.00 0.01 0.08
-5.4: 0.67 0.01 0.02 0.20
-5.2: 1.15 0.01 0.03 0.35
-5.0: 1.10 0.01 0.04 0.34
-4.8: 0.96 0.02 0.04 0.30
-4.6: 0.88 0.02 0.04 0.28
-4.4: 0.96 0.03 0.04 0.32
-4.2: 1.01 0.03 0.04 0.35
-4.0: 1.09 0.03 0.04 0.39
-3.8: 1.18 0.02 0.04 0.43
-3.6: 1.34 0.02 0.06 0.50
-3.4: 1.44 0.02 0.08 0.54
-3.2: 1.34 0.01 0.12 0.50
-3.0: 1.17 0.01 0.20 0.40
-2.8: 0.72 0.01 0.19 0.22
-2.6: 0.12 0.00 0.05 0.03
-2.4: 0.11 0.01 0.05 0.02
-2.2: 0.16 0.01 0.08 0.03
-2.0: 0.15 0.01 0.07 0.03
-1.8: 0.07 0.00 0.03 0.01
-1.6: 0.12 0.00 0.06 0.02
-1.4: 0.01 0.00 0.00 0.00
-1.0: 0.12 0.11 0.00 0.00
-0.8: 0.83 0.73 0.00 0.02
-0.6: 0.96 0.83 0.00 0.03
-0.4: 0.57 0.47 0.00 0.03
-0.2: 0.32 0.25 0.00 0.02
0.0: 0.31 0.24 0.00 0.02
0.2: 0.02 0.02 0.00 0.00
2.4: 0.01 0.00 0.00 0.00
2.6: 0.02 0.00 0.00 0.00
2.8: 0.07 0.00 0.00 0.01
3.0: 0.05 0.00 0.00 0.01
3.2: 0.03 0.00 0.00 0.00
3.4: 0.12 0.00 0.00 0.01
3.6: 0.02 0.00 0.00 0.00
3.8: 0.05 0.00 0.00 0.00
4.0: 0.14 0.00 0.00 0.01
4.2: 0.20 0.00 0.00 0.02
4.4: 0.18 0.00 0.00 0.01
4.6: 0.10 0.00 0.00 0.01
4.8: 0.21 0.00 0.00 0.01
5.0: 0.34 0.00 0.00 0.01
5.2: 0.37 0.00 0.00 0.02
5.4: 0.39 0.00 0.00 0.02
5.6: 0.44 0.00 0.00 0.02
5.8: 0.50 0.00 0.00 0.02
6.0: 0.58 0.00 0.00 0.02
6.2: 0.61 0.00 0.00 0.03
6.4: 0.63 0.00 0.00 0.03
6.6: 0.58 0.00 0.00 0.03
6.8: 0.59 0.00 0.00 0.03
7.0: 0.58 0.00 0.00 0.03
7.2: 0.64 0.00 0.00 0.03
7.4: 0.76 0.00 0.00 0.04
7.6: 0.87 0.00 0.00 0.04
7.8: 0.90 0.01 0.00 0.05
8.0: 0.91 0.01 0.00 0.05
8.2: 0.93 0.01 0.00 0.06
8.4: 0.88 0.01 0.00 0.06
8.6: 0.85 0.00 0.00 0.06
8.8: 0.84 0.00 0.00 0.06
9.0: 0.80 0.00 0.00 0.06
9.2: 0.80 0.00 0.00 0.07
9.4: 0.78 0.00 0.00 0.07
9.6: 0.70 0.00 0.00 0.06
9.8: 0.67 0.00 0.00 0.06
10.0: 0.64 0.00 0.00 0.05
10.2: 0.62 0.00 0.00 0.05
10.4: 0.55 0.00 0.00 0.04
10.6: 0.49 0.00 0.00 0.03
10.8: 0.43 0.00 0.00 0.03

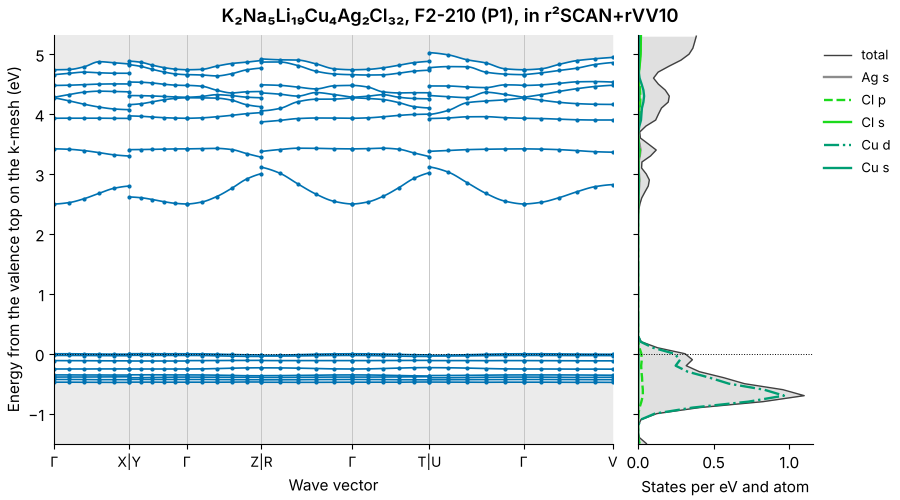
Bands and density of states of F2-210, in its cell of 64 atoms. The gap is 2.50 eV and direct. The valence top lies at Γ with most weight on Cu d, and the conduction bottom at Γ with most on Cl s. Dots are calculated levels and lines join them in order of energy; only 16 bands round the valence top were kept, and any others lie in the grey areas.

F2-713, an ordering of polymorph F2, has 64 atoms in the cell that was calculated.
Its relaxation, from the learned potential's structure, with the volume in Å³/atom, the pressure in GPa, the largest force in eV/Å and the energy in meV/atom above the last step's:
18.766 +0.21 1.831 +54.97
18.393 +0.89 1.849 +51.82
18.191 +0.89 1.304 +27.84
18.192 +0.75 1.034 +20.62
18.203 +0.68 0.665 +11.94
18.232 +0.65 0.759 +8.65
18.299 +0.59 0.622 +6.05
18.362 +0.46 0.870 +5.35
18.479 +0.17 0.310 +4.38
18.574 +0.02 0.351 +3.73
18.604 0.00 0.214 +3.39
18.609 +0.08 0.242 +3.12
18.567 +0.19 0.374 +3.56
18.566 +0.13 0.436 +2.89
18.556 +0.18 0.411 +2.25
18.601 +0.20 0.488 +3.24
18.605 +0.08 0.437 +1.90
18.637 +0.04 0.145 +1.57
18.637 +0.09 0.214 +1.60
18.606 +0.12 0.233 +1.63
18.597 +0.15 0.254 +1.47
18.607 +0.10 0.228 +1.79
18.629 +0.08 0.209 +1.30
18.638 +0.06 0.334 +1.24
18.592 +0.19 0.329 +1.96
18.620 +0.09 0.174 +1.50
18.618 +0.11 0.295 +1.29
18.610 +0.13 0.191 +1.41
18.615 +0.16 0.243 +1.76
18.622 +0.10 0.310 +1.56
18.623 +0.09 0.210 +1.05
18.621 +0.17 0.191 +1.12
18.629 +0.06 0.142 +0.96
18.629 +0.15 0.154 +0.93
18.631 +0.12 0.174 +0.99
18.631 +0.11 0.114 +0.56
18.638 +0.10 0.171 +0.86
18.641 +0.08 0.069 +0.36
18.644 +0.13 0.096 +0.48
18.644 +0.14 0.058 +0.29
18.658 +0.10 0.089 +0.37
18.658 +0.10 0.095 +0.15
19.034 -0.47 0.094 +0.84
18.642 +0.10 0.037 0.00
Relaxed:
P1; a 9.870, b 10.637, c 12.956, α 66.1, β 77.3, γ 75.5
K 0.183 0.694 0.418
K 0.184 0.176 0.906
Na 0.308 0.816 0.091
Na 0.929 0.442 0.522
Na 0.929 0.944 0.526
Na 0.561 0.561 0.971
Na 0.068 0.553 0.722
Li 0.418 0.972 0.282
Li 0.040 0.083 0.216
Li 0.679 0.194 0.158
Li 0.809 0.317 0.337
Li 0.313 0.314 0.096
Li 0.434 0.442 0.283
Li 0.925 0.436 0.043
Li 0.062 0.550 0.214
Li 0.683 0.686 0.156
Li 0.801 0.826 0.331
Li 0.557 0.073 0.462
Li 0.182 0.202 0.401
Li 0.570 0.055 0.979
Li 0.446 0.420 0.791
Li 0.813 0.297 0.854
Li 0.180 0.678 0.921
Li 0.685 0.189 0.640
Li 0.460 0.929 0.786
Li 0.069 0.071 0.712
Cu 0.331 0.833 0.611
Cu 0.365 0.279 0.606
Cu 0.904 0.913 0.050
Cu 0.699 0.632 0.680
Ag 0.566 0.579 0.475
Ag 0.823 0.819 0.827
Cl 0.471 0.683 0.761
Cl 0.220 0.907 0.881
Cl 0.104 0.813 0.693
Cl 0.304 0.557 0.096
Cl 0.675 0.955 0.651
Cl 0.476 0.163 0.789
Cl 0.308 0.095 0.587
Cl 0.572 0.816 0.972
Cl 0.930 0.188 0.532
Cl 0.683 0.411 0.672
Cl 0.574 0.308 0.461
Cl 0.843 0.043 0.871
Cl 0.182 0.437 0.385
Cl 0.882 0.697 0.537
Cl 0.813 0.579 0.329
Cl 0.033 0.312 0.716
Cl 0.453 0.677 0.274
Cl 0.171 0.985 0.383
Cl 0.036 0.844 0.197
Cl 0.328 0.495 0.616
Cl 0.672 0.939 0.165
Cl 0.435 0.203 0.276
Cl 0.323 0.064 0.106
Cl 0.511 0.844 0.465
Cl 0.911 0.209 0.044
Cl 0.686 0.439 0.164
Cl 0.564 0.302 0.971
Cl 0.795 0.066 0.338
Cl 0.203 0.450 0.911
Cl 0.941 0.679 0.033
Cl 0.820 0.554 0.850
Cl 0.050 0.321 0.214
K has 6 Cl at 2.84–3.13 Å; Na has 6 Cl at 2.62–3.00 Å; Li has 4 to 6 Cl at 2.39–2.90 Å (uncounted ones from 2.89); Cu has 4 Cl at 2.28–2.64 Å; Ag has 6 Cl at 2.68–2.94 Å.
By those neighbours, no two K share an anion; the Na polyhedra share corners and edges with one another and form chains; the Li polyhedra share corners and edges with one another and form a three-dimensional network; the Cu polyhedra share corners with one another and form isolated groups; no two Ag share an anion. All the bonds between cations and anions together form a three-dimensional network.

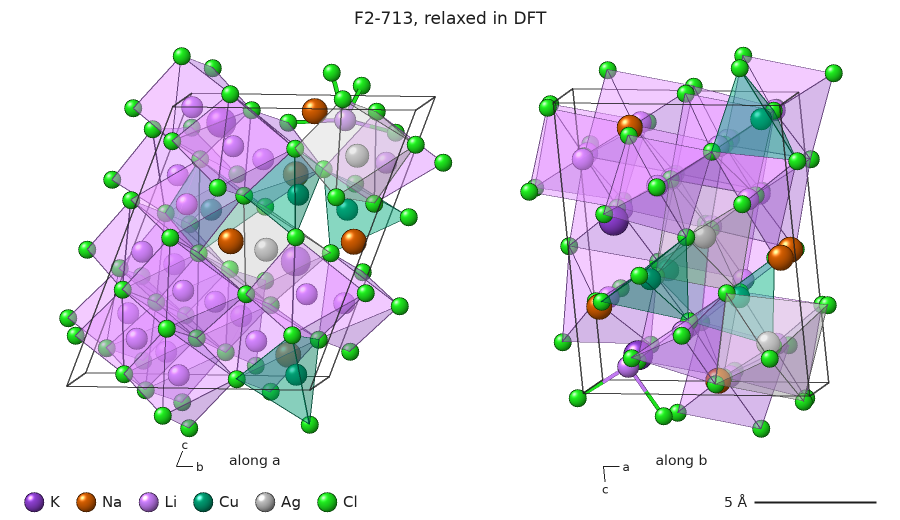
F2-713, relaxed in DFT, seen along a (left) and along b (right), with its conventional cell outlined. Polyhedra are drawn round Li, Cu and Ag where four to nine neighbours enclose it, and the bonds of K and Na are left out.

Volume 18.64 Å³/atom. Energy +13.2 meV/atom above DFT's lowest, where the learned potential had +13.9 above its own lowest of these.
On the final k-mesh, 3×3×2, the largest force is 0.037 eV/Å.
The gap is 2.54 eV, and direct.
The valence top lies at k = (0.000, 0.000, 0.000) in the calculated cell's axes, and is 87% Cu d and 10% Cl p. Its inverse masses along x, y and z are 0.07, 0.27 and 0.01 per electron mass.
The conduction bottom lies at k = (0.000, 0.000, 0.000) in the calculated cell's axes, and is 28% Cl s, 22% Ag s, 22% Cu s, 13% Cl p and 4% Cu d. Its inverse masses along x, y and z are 1.69, 1.49 and 1.51 per electron mass.
The relaxation and the bands in r²SCAN+rVV10 took 12354 s on 60 CPU cores (AMD EPYC).
In our DFT code, on that code's own k-mesh, r²SCAN without rVV10 gives a gap of 2.58 eV and the hybrid with 33.6% exact exchange 5.87 eV. That share is 1/ε∞, with ε∞ = 2.97 from r²SCAN's linear response for S313, since this one's own ε∞ wasn't calculated. Adding the shift gives 5.83 eV.
The density of states per eV and atom, smeared by 0.1 eV, against the energy in eV from the valence top. An orbital's share counts only what lies in the atoms' spheres. Energies with no states are left out. Columns: total, Ag d, Cu d, Cl p.
-6.2: 0.03 0.00 0.00 0.01
-6.0: 0.17 0.00 0.00 0.05
-5.8: 0.23 0.00 0.00 0.07
-5.6: 0.31 0.00 0.00 0.09
-5.4: 0.64 0.02 0.01 0.19
-5.2: 1.10 0.04 0.01 0.33
-5.0: 1.07 0.04 0.01 0.33
-4.8: 0.99 0.04 0.02 0.31
-4.6: 0.94 0.05 0.02 0.30
-4.4: 0.92 0.04 0.02 0.31
-4.2: 0.98 0.03 0.03 0.34
-4.0: 1.09 0.03 0.03 0.39
-3.8: 1.18 0.04 0.02 0.43
-3.6: 1.23 0.05 0.02 0.46
-3.4: 1.37 0.08 0.01 0.51
-3.2: 1.40 0.10 0.01 0.53
-3.0: 1.17 0.15 0.01 0.42
-2.8: 0.92 0.27 0.01 0.26
-2.6: 0.19 0.06 0.00 0.05
-2.2: 0.08 0.04 0.00 0.01
-2.0: 0.24 0.12 0.01 0.04
-1.8: 0.26 0.13 0.01 0.05
-1.6: 0.04 0.02 0.00 0.01
-1.2: 0.01 0.00 0.01 0.00
-1.0: 0.25 0.00 0.22 0.00
-0.8: 0.93 0.00 0.83 0.02
-0.6: 0.89 0.00 0.78 0.03
-0.4: 0.47 0.00 0.40 0.02
-0.2: 0.30 0.00 0.23 0.02
0.0: 0.27 0.00 0.21 0.02
0.2: 0.02 0.00 0.01 0.00
2.6: 0.01 0.00 0.00 0.00
2.8: 0.07 0.00 0.00 0.01
3.0: 0.06 0.00 0.00 0.01
3.2: 0.08 0.00 0.00 0.01
3.4: 0.07 0.00 0.00 0.01
3.8: 0.05 0.00 0.00 0.00
4.0: 0.21 0.00 0.00 0.02
4.2: 0.15 0.00 0.00 0.01
4.4: 0.14 0.00 0.00 0.01
4.6: 0.07 0.00 0.00 0.00
4.8: 0.21 0.00 0.00 0.01
5.0: 0.30 0.00 0.00 0.01
5.2: 0.40 0.00 0.00 0.02
5.4: 0.44 0.00 0.00 0.02
5.6: 0.53 0.00 0.00 0.02
5.8: 0.58 0.00 0.00 0.03
6.0: 0.58 0.00 0.00 0.03
6.2: 0.59 0.00 0.00 0.03
6.4: 0.60 0.00 0.00 0.03
6.6: 0.54 0.00 0.00 0.03
6.8: 0.57 0.00 0.00 0.03
7.0: 0.60 0.00 0.00 0.03
7.2: 0.68 0.00 0.00 0.04
7.4: 0.80 0.00 0.01 0.04
7.6: 0.82 0.00 0.01 0.04
7.8: 0.85 0.00 0.01 0.05

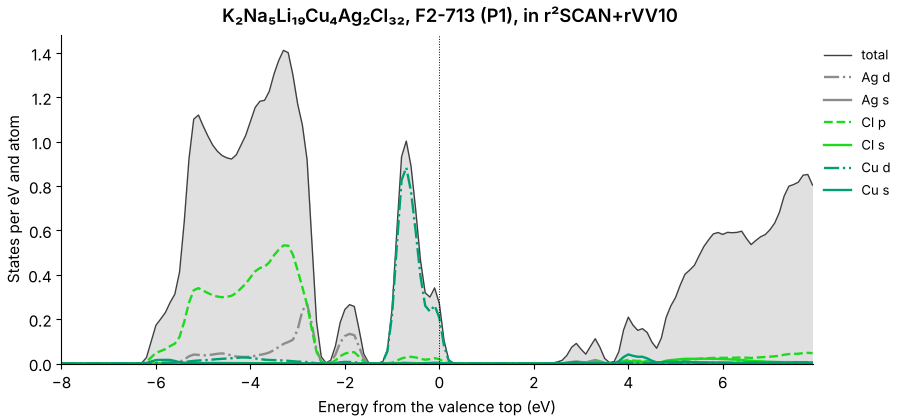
Density of states of F2-713, smeared by 0.1 eV. The gap on the k-mesh is 2.54 eV. The valence top has most weight on Cu d, and the conduction bottom on Cl s. No bands along a path were calculated for this cell of 64 atoms.

S1131, an ordered state, has 64 atoms in the cell that was calculated.
Relaxed:
P1; a 9.428, b 12.247, c 13.531, α 70.3, β 71.2, γ 84.9
K 0.721 0.180 0.496
K 0.598 0.903 0.289
Na 0.194 0.181 0.075
Na 0.850 0.818 0.637
Na 0.356 0.528 0.301
Na 0.313 0.871 0.084
Na 0.986 0.201 0.861
Li 0.937 0.429 0.560
Li 0.567 0.306 0.785
Li 0.564 0.602 0.607
Li 0.916 0.961 0.356
Li 0.817 0.362 0.109
Li 0.189 0.681 0.559
Li 0.440 0.446 0.032
Li 0.453 0.732 0.844
Li 0.064 0.325 0.301
Li 0.073 0.605 0.088
Li 0.435 0.903 0.565
Li 0.454 0.240 0.324
Li 0.073 0.816 0.804
Li 0.113 0.119 0.584
Li 0.691 0.696 0.048
Li 0.709 0.996 0.845
Li 0.699 0.522 0.330
Li 0.336 0.059 0.783
Li 0.324 0.381 0.580
Cu 0.201 0.496 0.836
Cu 0.208 0.023 0.347
Cu 0.947 0.927 0.037
Cu 0.582 0.158 0.081
Ag 0.993 0.692 0.360
Ag 0.820 0.505 0.836
Cl 0.930 0.887 0.220
Cl 0.191 0.663 0.188
Cl 0.427 0.741 0.516
Cl 0.770 0.551 0.474
Cl 0.056 0.652 0.747
Cl 0.395 0.441 0.708
Cl 0.669 0.512 0.030
Cl 0.031 0.347 0.962
Cl 0.021 0.143 0.291
Cl 0.368 0.015 0.179
Cl 0.694 0.940 0.496
Cl 0.080 0.838 0.448
Cl 0.322 0.883 0.750
Cl 0.643 0.653 0.731
Cl 0.945 0.761 0.994
Cl 0.280 0.574 0.945
Cl 0.315 0.362 0.220
Cl 0.672 0.186 0.208
Cl 0.001 0.279 0.488
Cl 0.324 0.064 0.454
Cl 0.573 0.133 0.745
Cl 0.938 0.968 0.712
Cl 0.172 0.038 0.961
Cl 0.560 0.823 0.934
Cl 0.585 0.679 0.233
Cl 0.904 0.449 0.215
Cl 0.167 0.526 0.504
Cl 0.512 0.365 0.416
Cl 0.821 0.353 0.747
Cl 0.212 0.201 0.679
Cl 0.468 0.288 0.970
Cl 0.757 0.045 0.988
K has 5 or 6 Cl at 2.97–3.39 Å; Na has 4 or 5 Cl at 2.62–3.04 Å; Li has 4 Cl at 2.26–2.46 Å; Cu has 4 Cl at 2.26–2.50 Å; Ag has 4 Cl at 2.54–2.76 Å.
By those neighbours, the K polyhedra share corners with one another and form isolated groups; the Na polyhedra share corners and edges with one another and form isolated groups; the Li polyhedra share corners with one another and form a three-dimensional network; the Cu polyhedra share corners with one another and form isolated groups; no two Ag share an anion. All the bonds between cations and anions together form a three-dimensional network.
Volume 21.75 Å³/atom. Energy +21.0 meV/atom above DFT's lowest, where the learned potential had +6.1 above its own lowest of these.
On the final k-mesh, 3×2×2, the largest force is 0.018 eV/Å.
The gap is 2.60 eV, and direct.
The valence top lies at k = (0.000, 0.000, 0.000) in the calculated cell's axes, and is 90% Cu d and 8% Cl p. Its inverse masses along x, y and z are 0.02, 0.05 and 0.01 per electron mass.
The conduction bottom lies at k = (0.000, 0.000, 0.000) in the calculated cell's axes, and is 36% Cl s, 18% Ag s, 17% Cu s, 11% Cl p and 7% K s. Its inverse masses along x, y and z are 1.85, 1.79 and 1.90 per electron mass.
The relaxation and the bands in r²SCAN+rVV10 took 79.52 CPU core-hours.
In our DFT code, on that code's own k-mesh, r²SCAN without rVV10 gives a gap of 2.67 eV and the hybrid with 33.6% exact exchange 5.88 eV. That share is 1/ε∞, with ε∞ = 2.97 from r²SCAN's linear response for S313, since this one's own ε∞ wasn't calculated. Adding the shift gives 5.81 eV.

S1309, an ordered state, has 64 atoms in the cell that was calculated.
Relaxed:
P1; a 9.395, b 12.293, c 13.590, α 69.2, β 71.2, γ 84.2
K 0.342 0.844 0.076
K 0.607 0.891 0.279
Na 0.185 0.167 0.077
Na 0.824 0.836 0.657
Na 0.352 0.515 0.313
Na 0.706 0.187 0.522
Na 0.980 0.199 0.860
Li 0.932 0.436 0.555
Li 0.564 0.304 0.786
Li 0.563 0.604 0.596
Li 0.205 0.499 0.841
Li 0.896 0.979 0.360
Li 0.823 0.350 0.106
Li 0.183 0.689 0.562
Li 0.440 0.433 0.041
Li 0.060 0.331 0.299
Li 0.077 0.602 0.090
Li 0.436 0.912 0.564
Li 0.467 0.230 0.329
Li 0.078 0.819 0.807
Li 0.107 0.134 0.576
Li 0.715 0.680 0.037
Li 0.720 0.998 0.839
Li 0.706 0.521 0.321
Li 0.333 0.064 0.774
Li 0.332 0.384 0.581
Cu 0.198 0.025 0.352
Cu 0.467 0.727 0.831
Cu 0.946 0.931 0.040
Cu 0.567 0.152 0.088
Ag 0.988 0.709 0.372
Ag 0.824 0.510 0.827
Cl 0.940 0.904 0.219
Cl 0.156 0.635 0.219
Cl 0.425 0.754 0.513
Cl 0.767 0.561 0.462
Cl 0.055 0.657 0.752
Cl 0.402 0.443 0.705
Cl 0.673 0.500 0.025
Cl 0.034 0.342 0.958
Cl 0.022 0.152 0.286
Cl 0.361 0.009 0.189
Cl 0.684 0.979 0.506
Cl 0.055 0.847 0.463
Cl 0.328 0.882 0.753
Cl 0.652 0.654 0.713
Cl 0.955 0.763 0.998
Cl 0.294 0.578 0.949
Cl 0.319 0.354 0.230
Cl 0.675 0.175 0.206
Cl 0.967 0.283 0.489
Cl 0.313 0.068 0.458
Cl 0.572 0.133 0.743
Cl 0.952 0.980 0.713
Cl 0.171 0.039 0.952
Cl 0.617 0.809 0.897
Cl 0.577 0.674 0.218
Cl 0.902 0.449 0.202
Cl 0.167 0.528 0.511
Cl 0.528 0.354 0.423
Cl 0.817 0.354 0.745
Cl 0.207 0.209 0.673
Cl 0.456 0.282 0.972
Cl 0.746 0.038 0.991
K has 5 or 6 Cl at 2.93–3.53 Å; Na has 4 or 5 Cl at 2.61–3.13 Å (uncounted ones from 3.17); Li has 4 Cl at 2.27–2.51 Å; Cu has 4 Cl at 2.25–2.44 Å; Ag has 4 Cl at 2.55–2.69 Å.
By those neighbours, the K polyhedra share edges with one another and form isolated groups; the Na polyhedra share corners and edges with one another and form isolated groups; the Li polyhedra share corners with one another and form a three-dimensional network; the Cu polyhedra share corners with one another and form isolated groups; no two Ag share an anion. All the bonds between cations and anions together form a three-dimensional network.
Volume 21.69 Å³/atom. Energy +20.7 meV/atom above DFT's lowest, where the learned potential had +6.4 above its own lowest of these.
On the final k-mesh, 3×2×2, the largest force is 0.026 eV/Å.
The gap is 2.66 eV, and the smallest direct one 2.66 eV.
The valence top lies at k = (0.333, 0.500, 0.000) in the calculated cell's axes, and is 90% Cu d and 8% Cl p. Its inverse masses along x, y and z are 0.03, 0.04 and 0.01 per electron mass.
The conduction bottom lies at k = (0.000, 0.000, 0.000) in the calculated cell's axes, and is 36% Cl s, 18% Ag s, 15% Cu s, 10% Cl p and 9% K s. Its inverse masses along x, y and z are 1.88, 1.82 and 1.87 per electron mass.
The relaxation and the bands in r²SCAN+rVV10 took 3809 s on 60 CPU cores (AMD EPYC).
In our DFT code, on that code's own k-mesh, r²SCAN without rVV10 gives a gap of 2.73 eV and the hybrid with 33.6% exact exchange 5.92 eV. That share is 1/ε∞, with ε∞ = 2.97 from r²SCAN's linear response for S313, since this one's own ε∞ wasn't calculated. Adding the shift gives 5.85 eV.

S228, an ordered state, assigned to no polymorph, has 64 atoms in the cell that was calculated.
Relaxed:
P1; a 12.132, b 12.219, c 12.468, α 99.5, β 110.1, γ 118.5
K 0.362 0.099 0.974
K 0.829 0.610 0.969
Na 0.537 0.763 0.835
Na 0.378 0.358 0.791
Na 0.165 0.687 0.908
Na 0.924 0.892 0.791
Na 0.046 0.273 0.840
Li 0.566 0.498 0.578
Li 0.431 0.628 0.056
Li 0.312 0.612 0.430
Li 0.143 0.491 0.639
Li 0.102 0.759 0.365
Li 0.084 0.011 0.583
Li 0.903 0.622 0.526
Li 0.858 0.888 0.241
Li 0.818 0.117 0.439
Li 0.648 0.995 0.657
Li 0.591 0.255 0.354
Li 0.425 0.882 0.307
Li 0.408 0.122 0.536
Li 0.338 0.371 0.222
Li 0.178 0.999 0.180
Li 0.160 0.244 0.404
Li 0.915 0.118 0.056
Li 0.912 0.371 0.295
Li 0.819 0.363 0.683
Cu 0.326 0.864 0.693
Cu 0.601 0.985 0.101
Cu 0.120 0.501 0.115
Cu 0.686 0.500 0.177
Ag 0.641 0.724 0.389
Ag 0.708 0.244 0.916
Cl 0.764 0.678 0.576
Cl 0.773 0.978 0.839
Cl 0.639 0.816 0.080
Cl 0.578 0.571 0.767
Cl 0.513 0.815 0.461
Cl 0.505 0.060 0.697
Cl 0.398 0.879 0.900
Cl 0.312 0.670 0.615
Cl 0.277 0.937 0.342
Cl 0.261 0.183 0.559
Cl 0.135 0.115 0.786
Cl 0.112 0.828 0.563
Cl 0.026 0.057 0.208
Cl 0.015 0.305 0.446
Cl 0.815 0.171 0.625
Cl 0.865 0.954 0.429
Cl 0.779 0.183 0.103
Cl 0.769 0.434 0.331
Cl 0.602 0.319 0.550
Cl 0.597 0.062 0.280
Cl 0.586 0.360 0.973
Cl 0.509 0.529 0.180
Cl 0.352 0.443 0.413
Cl 0.373 0.202 0.212
Cl 0.265 0.494 0.839
Cl 0.308 0.692 0.127
Cl 0.088 0.559 0.280
Cl 0.117 0.311 0.075
Cl 0.991 0.543 0.666
Cl 0.084 0.852 0.972
Cl 0.884 0.713 0.228
Cl 0.927 0.432 0.906
K has 5 Cl at 2.96–3.27 Å; Na has 4 or 5 Cl at 2.64–3.08 Å; Li has 4 Cl at 2.29–2.43 Å; Cu has 4 Cl at 2.28–2.48 Å; Ag has 4 Cl at 2.54–2.66 Å.
By those neighbours, the K polyhedra share corners with one another and form chains; the Na polyhedra share corners and edges with one another and form sheets; the Li polyhedra share corners with one another and form a three-dimensional network; the Cu polyhedra share corners with one another and form isolated groups; no two Ag share an anion. All the bonds between cations and anions together form a three-dimensional network.
Volume 21.86 Å³/atom. Energy +18.4 meV/atom above DFT's lowest, where the learned potential had +2.7 above its own lowest of these.
On the final k-mesh, 3×3×2, the largest force is 0.033 eV/Å.
The gap is 2.59 eV, and direct to within 0.005 eV.
The valence top lies at k = (0.000, 0.333, 0.000) in the calculated cell's axes, and is 90% Cu d and 8% Cl p. Its inverse masses along x, y and z are 0.01, 0.00 and 0.02 per electron mass.
The conduction bottom lies at k = (0.000, 0.000, 0.000) in the calculated cell's axes, and is 34% Cl s, 20% Ag s, 13% Cu s, 12% Cl p and 9% K s. Its inverse masses along x, y and z are 1.75, 1.69 and 1.76 per electron mass.
The relaxation and the bands in r²SCAN+rVV10 took 62.72 CPU core-hours.
In our DFT code, on that code's own k-mesh, r²SCAN without rVV10 gives a gap of 2.67 eV and the hybrid with 33.7% exact exchange 5.91 eV. That share is 1/ε∞, with ε∞ = 2.97 from r²SCAN's linear response for a separately relaxed structure of the compound. Adding the shift gives 5.84 eV.

S286, an ordered state, assigned to no polymorph, has 64 atoms in the cell that was calculated.
Its relaxation, from the learned potential's structure, with the volume in Å³/atom, the pressure in GPa, the largest force in eV/Å and the energy in meV/atom above the last step's:
18.636 -0.06 0.258 +0.98
18.265 +0.59 0.261 +1.51
18.613 -0.01 0.133 +0.23
18.576 +0.12 0.072 +0.07
18.585 +0.08 0.082 +0.11
18.594 +0.06 0.040 +0.01
18.592 +0.09 0.029 0.00
Relaxed:
P1; a 9.733, b 10.475, c 13.216, α 67.2, β 78.8, γ 74.3
K 0.975 0.408 0.533
K 0.286 0.841 0.598
Na 0.061 0.555 0.731
Na 0.566 0.563 0.467
Na 0.679 0.686 0.665
Na 0.824 0.811 0.336
Na 0.565 0.068 0.465
Li 0.922 0.937 0.040
Li 0.558 0.056 0.980
Li 0.178 0.186 0.919
Li 0.802 0.302 0.862
Li 0.441 0.421 0.803
Li 0.216 0.694 0.386
Li 0.442 0.943 0.268
Li 0.070 0.065 0.207
Li 0.690 0.191 0.148
Li 0.822 0.312 0.329
Li 0.314 0.312 0.094
Li 0.446 0.454 0.262
Li 0.930 0.439 0.031
Li 0.068 0.572 0.205
Li 0.556 0.559 0.971
Li 0.692 0.683 0.157
Li 0.185 0.677 0.917
Li 0.316 0.810 0.093
Li 0.802 0.801 0.870
Cu 0.424 0.928 0.816
Cu 0.396 0.292 0.603
Cu 0.959 0.947 0.477
Cu 0.225 0.244 0.371
Ag 0.050 0.062 0.722
Ag 0.685 0.175 0.664
Cl 0.425 0.654 0.803
Cl 0.206 0.927 0.910
Cl 0.033 0.801 0.760
Cl 0.318 0.562 0.088
Cl 0.612 0.938 0.687
Cl 0.412 0.201 0.792
Cl 0.274 0.153 0.554
Cl 0.564 0.804 0.982
Cl 0.921 0.135 0.531
Cl 0.677 0.426 0.673
Cl 0.565 0.326 0.444
Cl 0.794 0.050 0.870
Cl 0.206 0.483 0.359
Cl 0.937 0.719 0.533
Cl 0.821 0.556 0.328
Cl 0.039 0.291 0.762
Cl 0.447 0.698 0.265
Cl 0.194 0.934 0.375
Cl 0.070 0.824 0.197
Cl 0.303 0.540 0.583
Cl 0.683 0.940 0.152
Cl 0.445 0.190 0.264
Cl 0.314 0.064 0.088
Cl 0.566 0.820 0.457
Cl 0.934 0.185 0.039
Cl 0.691 0.436 0.153
Cl 0.562 0.304 0.976
Cl 0.817 0.079 0.321
Cl 0.179 0.426 0.928
Cl 0.935 0.681 0.041
Cl 0.798 0.556 0.863
Cl 0.074 0.303 0.231
K has 6 or 7 Cl at 2.91–3.35 Å; Na has 6 Cl at 2.61–2.89 Å; Li has 5 or 6 Cl at 2.39–2.96 Å (uncounted ones from 2.99); Cu has 3 or 4 Cl at 2.24–2.51 Å; Ag has 6 Cl at 2.62–3.01 Å.
By those neighbours, the K polyhedra share corners with one another and form isolated groups; the Na polyhedra share corners and edges with one another and form sheets; the Li polyhedra share corners and edges with one another and form sheets; the Cu polyhedra share corners with one another and form isolated groups; the Ag polyhedra share edges with one another and form isolated groups. All the bonds between cations and anions together form a three-dimensional network.

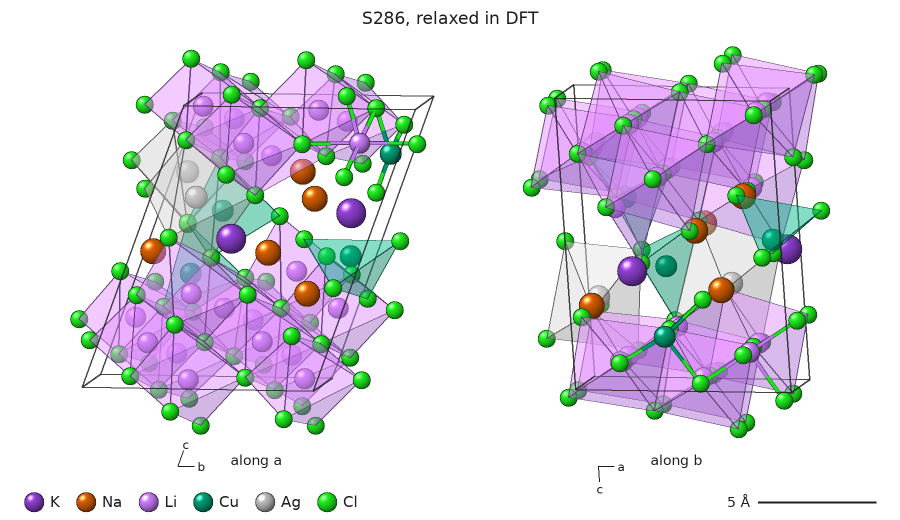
S286, relaxed in DFT, seen along a (left) and along b (right), with its conventional cell outlined. Polyhedra are drawn round Li, Cu and Ag where four to nine neighbours enclose it, and the bonds of K and Na are left out.

Volume 18.59 Å³/atom. Energy +1.7 meV/atom above DFT's lowest, where the learned potential had +3.1 above its own lowest of these.
On the final k-mesh, 3×3×2, the largest force is 0.031 eV/Å.
The gap is 2.65 eV, and direct to within 0.005 eV.
The valence top lies at k = (0.000, 0.000, 0.500) in the calculated cell's axes, and is 88% Cu d and 10% Cl p. Its inverse masses along x, y and z are 0.05, 0.04 and 0.03 per electron mass.
The conduction bottom lies at k = (0.000, 0.000, 0.000) in the calculated cell's axes, and is 27% Cl s, 19% Ag s, 18% Cu s, 15% Cl p and 7% K s. Its inverse masses along x, y and z are 1.62, 1.52 and 1.13 per electron mass.
The relaxation and the bands in r²SCAN+rVV10 took 104 CPU core-hours.
In our DFT code, on that code's own k-mesh, r²SCAN without rVV10 gives a gap of 2.70 eV and the hybrid with 33.7% exact exchange 5.98 eV. That share is 1/ε∞, with ε∞ = 2.97 from r²SCAN's linear response for a separately relaxed structure of the compound. Adding the shift gives 5.94 eV.
The density of states per eV and atom, smeared by 0.1 eV, against the energy in eV from the valence top. An orbital's share counts only what lies in the atoms' spheres. Energies with no states are left out. Columns: total, Cl p, Cu d, Ag d.
-6.0: 0.04 0.01 0.00 0.00
-5.8: 0.34 0.09 0.01 0.01
-5.6: 0.27 0.08 0.00 0.00
-5.4: 0.45 0.13 0.00 0.01
-5.2: 1.01 0.30 0.01 0.04
-5.0: 1.15 0.35 0.01 0.04
-4.8: 0.96 0.30 0.02 0.03
-4.6: 0.89 0.28 0.02 0.04
-4.4: 0.93 0.30 0.03 0.04
-4.2: 0.96 0.32 0.03 0.04
-4.0: 1.03 0.35 0.03 0.04
-3.8: 1.19 0.43 0.03 0.04
-3.6: 1.31 0.48 0.02 0.05
-3.4: 1.41 0.53 0.02 0.07
-3.2: 1.43 0.54 0.02 0.10
-3.0: 1.18 0.45 0.01 0.10
-2.8: 0.93 0.30 0.01 0.20
-2.6: 0.43 0.11 0.00 0.15
-2.4: 0.04 0.01 0.00 0.02
-2.2: 0.09 0.02 0.00 0.05
-2.0: 0.19 0.03 0.01 0.09
-1.8: 0.14 0.03 0.01 0.07
-1.6: 0.18 0.04 0.01 0.09
-1.4: 0.02 0.00 0.00 0.01
-1.0: 0.14 0.00 0.12 0.00
-0.8: 0.93 0.02 0.82 0.01
-0.6: 0.98 0.04 0.84 0.01
-0.4: 0.48 0.03 0.40 0.00
-0.2: 0.38 0.03 0.29 0.00
0.0: 0.21 0.02 0.16 0.00
0.2: 0.01 0.00 0.01 0.00
2.6: 0.01 0.00 0.00 0.00
2.8: 0.04 0.00 0.00 0.00
3.0: 0.08 0.01 0.00 0.00
3.2: 0.03 0.00 0.00 0.00
3.4: 0.09 0.01 0.00 0.00
3.6: 0.06 0.01 0.00 0.00
3.8: 0.04 0.00 0.00 0.00
4.0: 0.21 0.02 0.00 0.00
4.2: 0.11 0.01 0.00 0.00
4.4: 0.20 0.01 0.00 0.00
4.6: 0.08 0.01 0.00 0.00
4.8: 0.13 0.01 0.00 0.00
5.0: 0.25 0.01 0.00 0.00
5.2: 0.32 0.01 0.00 0.00
5.4: 0.36 0.02 0.00 0.00
5.6: 0.42 0.02 0.00 0.00
5.8: 0.52 0.02 0.00 0.00
6.0: 0.55 0.02 0.00 0.00

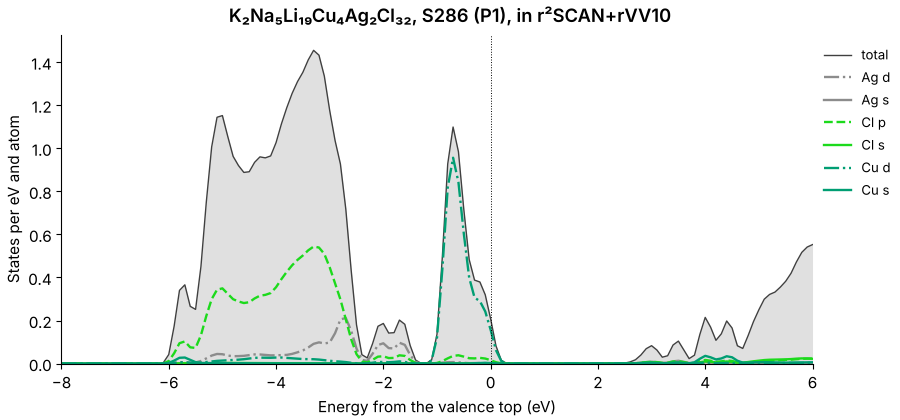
Density of states of S286, smeared by 0.1 eV. The gap on the k-mesh is 2.65 eV. The valence top has most weight on Cu d, and the conduction bottom on Cl s. No bands along a path were calculated for this cell of 64 atoms.

S313, an ordered state, assigned to no polymorph, has 64 atoms in the cell that was calculated.
Its relaxation, from the learned potential's structure, with the volume in Å³/atom, the pressure in GPa, the largest force in eV/Å and the energy in meV/atom above the last step's:
18.913 -0.06 0.234 +1.30
18.561 +0.50 0.232 +1.57
18.811 +0.07 0.045 +0.25
18.805 +0.08 0.061 +0.12
18.808 +0.07 0.128 +0.17
18.824 +0.04 0.062 +0.06
18.826 +0.02 0.070 +0.05
18.815 +0.06 0.021 0.00
Relaxed:
P1; a 9.921, b 10.386, c 13.271, α 67.1, β 89.6, γ 74.2
K 0.792 0.924 0.898
K 0.445 0.468 0.957
Na 0.078 0.031 0.036
Na 0.934 0.232 0.709
Na 0.441 0.469 0.472
Na 0.326 0.651 0.162
Na 0.706 0.087 0.105
Li 0.312 0.167 0.617
Li 0.691 0.111 0.576
Li 0.548 0.813 0.734
Li 0.063 0.038 0.521
Li 0.943 0.745 0.683
Li 0.442 0.974 0.458
Li 0.817 0.908 0.404
Li 0.685 0.603 0.578
Li 0.192 0.845 0.348
Li 0.071 0.530 0.524
Li 0.577 0.773 0.292
Li 0.950 0.709 0.233
Li 0.817 0.407 0.408
Li 0.192 0.341 0.342
Li 0.711 0.574 0.113
Li 0.572 0.279 0.285
Li 0.058 0.524 0.052
Li 0.940 0.215 0.233
Li 0.324 0.145 0.177
Cu 0.385 0.167 0.821
Cu 0.461 0.936 0.014
Cu 0.788 0.434 0.887
Cu 0.047 0.408 0.866
Ag 0.194 0.845 0.840
Ag 0.315 0.642 0.657
Cl 0.579 0.566 0.753
Cl 0.820 0.201 0.911
Cl 0.944 0.497 0.695
Cl 0.704 0.336 0.122
Cl 0.305 0.391 0.656
Cl 0.545 0.046 0.736
Cl 0.698 0.355 0.576
Cl 0.456 0.169 0.982
Cl 0.071 0.286 0.518
Cl 0.309 0.922 0.635
Cl 0.441 0.217 0.454
Cl 0.179 0.101 0.836
Cl 0.819 0.156 0.405
Cl 0.064 0.790 0.518
Cl 0.190 0.094 0.344
Cl 0.934 0.978 0.691
Cl 0.569 0.027 0.288
Cl 0.822 0.656 0.409
Cl 0.954 0.961 0.232
Cl 0.695 0.854 0.579
Cl 0.327 0.903 0.176
Cl 0.581 0.527 0.285
Cl 0.706 0.815 0.125
Cl 0.446 0.733 0.460
Cl 0.069 0.764 0.046
Cl 0.319 0.390 0.172
Cl 0.456 0.751 0.968
Cl 0.185 0.594 0.349
Cl 0.818 0.616 0.927
Cl 0.097 0.280 0.047
Cl 0.157 0.608 0.834
Cl 0.950 0.461 0.228
K has 6 Cl at 2.92–3.04 Å; Na has 6 Cl at 2.63–2.83 Å; Li has 4 to 6 Cl at 2.41–2.93 Å; Cu has 3 or 4 Cl at 2.22–2.57 Å; Ag has 6 Cl at 2.60–2.91 Å.
By those neighbours, no two K share an anion; the Na polyhedra share corners and edges with one another and form chains; the Li polyhedra share corners and edges with one another and form a three-dimensional network; the Cu polyhedra share corners with one another and form isolated groups; the Ag polyhedra share edges with one another and form isolated groups. All the bonds between cations and anions together form a three-dimensional network.

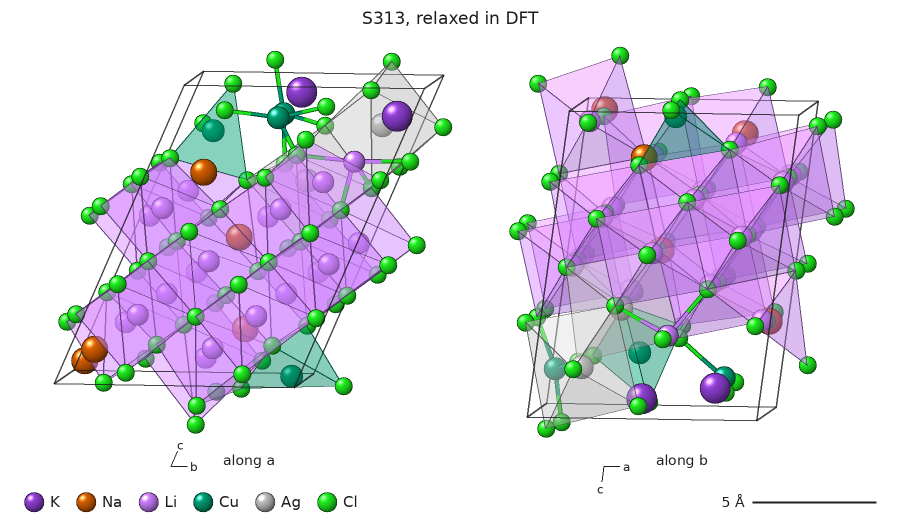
S313, relaxed in DFT, seen along a (left) and along b (right), with its conventional cell outlined. Polyhedra are drawn round Li, Cu and Ag where four to nine neighbours enclose it, and the bonds of K and Na are left out.

Volume 18.82 Å³/atom. Energy 0.0 meV/atom above DFT's lowest, where the learned potential had +3.4 above its own lowest of these.
On the final k-mesh, 3×3×2, the largest force is 0.021 eV/Å.
The gap is 2.68 eV, and the smallest direct one 2.70 eV.
The valence top lies at k = (0.000, 0.333, 0.000) in the calculated cell's axes, and is 87% Cu d and 10% Cl p. Its inverse masses along x, y and z are 0.12, 0.06 and 0.03 per electron mass.
The conduction bottom lies at k = (0.000, 0.000, 0.000) in the calculated cell's axes, and is 25% Cl s, 19% Cu s, 18% Ag s, 15% Cl p and 10% Cu d. Its inverse masses along x, y and z are 1.41, 1.74 and 1.10 per electron mass.
The relaxation and the bands in r²SCAN+rVV10 took 109.98 CPU core-hours.
In our DFT code, on that code's own k-mesh, r²SCAN without rVV10 gives a gap of 2.72 eV and the hybrid with 33.6% exact exchange 5.90 eV. That share is 1/ε∞, with ε∞ = 2.97 from r²SCAN's linear response for this state. Adding the shift gives 5.86 eV.
The density of states per eV and atom, smeared by 0.1 eV, against the energy in eV from the valence top. An orbital's share counts only what lies in the atoms' spheres. Energies with no states are left out. Columns: total, Cl p, Cu d, Ag d.
-6.2: 0.03 0.01 0.00 0.00
-6.0: 0.19 0.05 0.01 0.00
-5.8: 0.15 0.04 0.00 0.00
-5.6: 0.25 0.07 0.01 0.01
-5.4: 0.33 0.10 0.01 0.01
-5.2: 0.85 0.26 0.02 0.02
-5.0: 1.20 0.37 0.02 0.04
-4.8: 1.07 0.33 0.02 0.03
-4.6: 0.93 0.29 0.02 0.04
-4.4: 0.88 0.28 0.03 0.04
-4.2: 0.95 0.32 0.03 0.04
-4.0: 0.98 0.34 0.03 0.04
-3.8: 1.09 0.39 0.02 0.04
-3.6: 1.25 0.46 0.02 0.04
-3.4: 1.38 0.52 0.02 0.05
-3.2: 1.42 0.55 0.02 0.06
-3.0: 1.32 0.50 0.01 0.11
-2.8: 1.11 0.36 0.01 0.24
-2.6: 0.49 0.11 0.01 0.20
-2.4: 0.05 0.01 0.00 0.03
-2.2: 0.01 0.00 0.00 0.01
-2.0: 0.18 0.03 0.02 0.09
-1.8: 0.36 0.05 0.08 0.15
-1.6: 0.22 0.03 0.08 0.06
-1.4: 0.08 0.00 0.06 0.00
-1.2: 0.30 0.02 0.24 0.00
-1.0: 0.61 0.03 0.51 0.01
-0.8: 0.76 0.03 0.65 0.01
-0.6: 0.63 0.03 0.52 0.01
-0.4: 0.28 0.02 0.22 0.00
-0.2: 0.07 0.01 0.05 0.00
0.0: 0.24 0.02 0.18 0.00
0.2: 0.02 0.00 0.02 0.00
2.6: 0.01 0.00 0.00 0.00
2.8: 0.03 0.00 0.00 0.00
3.0: 0.08 0.01 0.00 0.00
3.2: 0.04 0.00 0.00 0.00
3.4: 0.06 0.01 0.00 0.00
3.6: 0.12 0.01 0.00 0.00
3.8: 0.16 0.02 0.01 0.00
4.0: 0.12 0.01 0.01 0.00
4.2: 0.03 0.00 0.00 0.00
4.4: 0.13 0.01 0.00 0.00
4.6: 0.13 0.01 0.00 0.00
4.8: 0.13 0.01 0.00 0.00
5.0: 0.29 0.01 0.00 0.00
5.2: 0.36 0.01 0.00 0.00
5.4: 0.35 0.01 0.00 0.00
5.6: 0.39 0.02 0.00 0.00
5.8: 0.52 0.02 0.00 0.00
6.0: 0.56 0.02 0.00 0.00

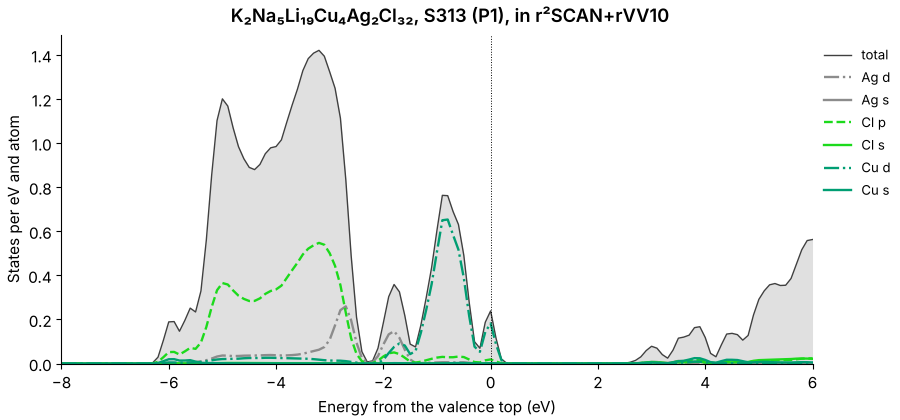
Density of states of S313, smeared by 0.1 eV. The gap on the k-mesh is 2.68 eV. The valence top has most weight on Cu d, and the conduction bottom on Cl s. No bands along a path were calculated for this cell of 64 atoms.

S3245, an ordered state, has 64 atoms in the cell that was calculated.
Its relaxation, from the learned potential's structure, with the volume in Å³/atom, the pressure in GPa, the largest force in eV/Å and the energy in meV/atom above the last step's:
19.135 -0.12 0.238 +1.55
18.754 +0.42 0.242 +1.73
19.003 +0.05 0.044 +0.49
18.949 +0.12 0.075 +0.38
18.956 +0.07 0.061 +0.23
18.962 +0.02 0.068 +0.10
18.965 0.00 0.127 +0.22
18.991 -0.03 0.113 +0.09
18.967 +0.03 0.025 0.00
Relaxed:
P1; a 9.141, b 12.027, c 12.033, α 82.1, β 75.2, γ 72.0
K 0.303 0.891 0.241
K 0.068 0.184 0.571
Na 0.469 0.278 0.385
Na 0.198 0.417 0.022
Na 0.072 0.480 0.338
Na 0.792 0.829 0.738
Na 0.921 0.784 0.419
Li 0.345 0.122 0.945
Li 0.665 0.890 0.043
Li 0.417 0.992 0.707
Li 0.027 0.945 0.869
Li 0.828 0.358 0.202
Li 0.234 0.194 0.240
Li 0.565 0.474 0.843
Li 0.953 0.285 0.895
Li 0.590 0.227 0.074
Li 0.322 0.584 0.481
Li 0.319 0.345 0.709
Li 0.670 0.657 0.291
Li 0.049 0.722 0.107
Li 0.442 0.544 0.153
Li 0.419 0.774 0.925
Li 0.180 0.647 0.793
Li 0.806 0.590 0.976
Li 0.161 0.868 0.566
Li 0.541 0.708 0.608
Cu 0.708 0.172 0.776
Cu 0.769 0.093 0.437
Cu 0.603 0.962 0.377
Cu 0.961 0.069 0.113
Ag 0.932 0.522 0.652
Ag 0.704 0.397 0.519
Cl 0.142 0.903 0.046
Cl 0.833 0.119 0.956
Cl 0.523 0.944 0.871
Cl 0.465 0.069 0.112
Cl 0.903 0.012 0.705
Cl 0.599 0.207 0.574
Cl 0.360 0.087 0.401
Cl 0.219 0.166 0.773
Cl 0.745 0.155 0.249
Cl 0.347 0.356 0.195
Cl 0.090 0.225 0.072
Cl 0.968 0.293 0.357
Cl 0.468 0.282 0.877
Cl 0.063 0.471 0.842
Cl 0.809 0.345 0.728
Cl 0.699 0.412 0.025
Cl 0.214 0.406 0.525
Cl 0.792 0.599 0.471
Cl 0.569 0.478 0.327
Cl 0.430 0.526 0.667
Cl 0.925 0.546 0.153
Cl 0.559 0.714 0.094
Cl 0.310 0.603 0.969
Cl 0.185 0.664 0.275
Cl 0.661 0.649 0.794
Cl 0.279 0.841 0.737
Cl 0.063 0.704 0.609
Cl 0.920 0.774 0.929
Cl 0.414 0.758 0.445
Cl 0.016 0.975 0.419
Cl 0.761 0.843 0.238
Cl 0.637 0.895 0.562
K has 7 Cl at 2.93–3.50 Å; Na has 6 Cl at 2.64–2.83 Å; Li has 4 to 6 Cl at 2.34–2.81 Å; Cu has 3 or 4 Cl at 2.24–2.61 Å; Ag has 6 Cl at 2.66–2.84 Å.
By those neighbours, the K polyhedra share edges with one another and form isolated groups; the Na polyhedra share corners and edges with one another and form isolated groups; the Li polyhedra share corners and edges with one another and form a three-dimensional network; the Cu polyhedra share corners with one another and form isolated groups; the Ag polyhedra share edges with one another and form isolated groups. All the bonds between cations and anions together form a three-dimensional network.

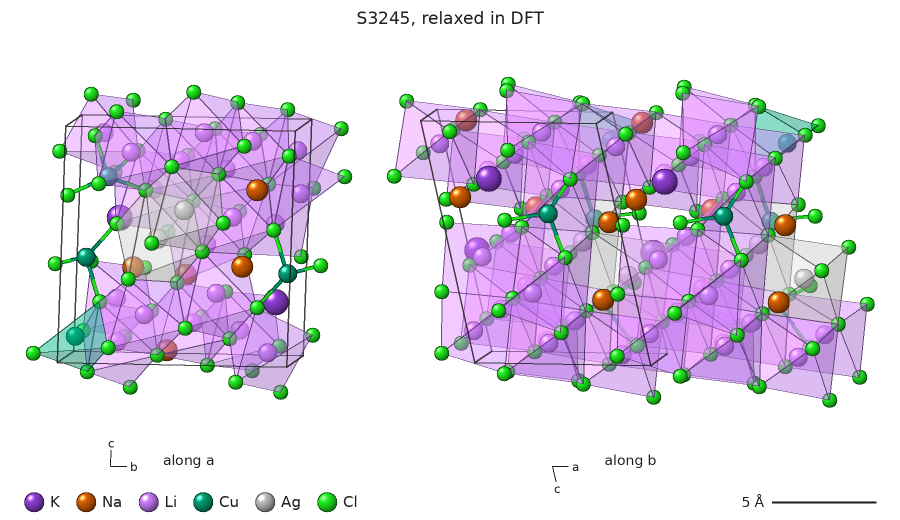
S3245, relaxed in DFT, seen along a (left) and along b (right), with its conventional cell outlined. Polyhedra are drawn round Li, Cu and Ag where four to nine neighbours enclose it, and the bonds of K and Na are left out.

Volume 18.97 Å³/atom. Energy +11.1 meV/atom above DFT's lowest, where the learned potential had +12.0 above its own lowest of these.
On the final k-mesh, 3×2×2, the largest force is 0.028 eV/Å.
The gap is 2.48 eV, and the smallest direct one 2.54 eV.
The valence top lies at k = (0.333, 0.500, 0.500) in the calculated cell's axes, and is 87% Cu d and 11% Cl p. Its inverse masses along x, y and z are 0.04, 0.51 and 0.03 per electron mass.
The conduction bottom lies at k = (0.000, 0.000, 0.000) in the calculated cell's axes, and is 28% Cl s, 21% Cu s, 15% Ag s, 13% Cl p and 8% Cu d. Its inverse masses along x, y and z are 1.69, 1.56 and 1.55 per electron mass.
The relaxation and the bands in r²SCAN+rVV10 took 5119 s on 60 CPU cores (Intel(R) Xeon(R) Processor).
In our DFT code, on that code's own k-mesh, r²SCAN without rVV10 gives a gap of 2.52 eV and the hybrid with 33.6% exact exchange 5.74 eV. That share is 1/ε∞, with ε∞ = 2.97 from r²SCAN's linear response for S313, since this one's own ε∞ wasn't calculated. Adding the shift gives 5.70 eV.
The density of states per eV and atom, smeared by 0.1 eV, against the energy in eV from the valence top. An orbital's share counts only what lies in the atoms' spheres. Energies with no states are left out. Columns: total, Cl p, Cu d, Ag d.
-6.4: 0.06 0.02 0.00 0.00
-6.2: 0.13 0.04 0.00 0.00
-6.0: 0.16 0.04 0.00 0.00
-5.8: 0.28 0.08 0.01 0.00
-5.6: 0.52 0.15 0.01 0.01
-5.4: 1.05 0.32 0.01 0.04
-5.2: 1.19 0.36 0.02 0.04
-5.0: 0.96 0.30 0.02 0.04
-4.8: 0.93 0.30 0.03 0.04
-4.6: 1.01 0.33 0.03 0.04
-4.4: 1.01 0.34 0.03 0.04
-4.2: 1.09 0.38 0.03 0.03
-4.0: 1.19 0.43 0.02 0.03
-3.8: 1.34 0.50 0.02 0.04
-3.6: 1.39 0.53 0.02 0.06
-3.4: 1.33 0.51 0.02 0.07
-3.2: 1.02 0.39 0.01 0.09
-3.0: 0.81 0.23 0.01 0.25
-2.8: 0.46 0.11 0.00 0.19
-2.6: 0.02 0.00 0.00 0.01
-2.2: 0.10 0.02 0.00 0.05
-2.0: 0.31 0.05 0.02 0.16
-1.8: 0.28 0.04 0.07 0.11
-1.6: 0.08 0.00 0.06 0.01
-1.4: 0.09 0.00 0.08 0.00
-1.2: 0.46 0.02 0.40 0.00
-1.0: 0.63 0.02 0.55 0.00
-0.8: 0.87 0.03 0.75 0.00
-0.6: 0.48 0.03 0.39 0.00
-0.4: 0.25 0.02 0.19 0.00
-0.2: 0.07 0.01 0.05 0.00
0.0: 0.11 0.01 0.09 0.00
0.2: 0.01 0.00 0.01 0.00
2.4: 0.01 0.00 0.00 0.00
2.6: 0.02 0.00 0.00 0.00
2.8: 0.08 0.01 0.00 0.00
3.0: 0.09 0.01 0.00 0.00
3.2: 0.10 0.01 0.00 0.00
3.4: 0.07 0.01 0.00 0.00
3.6: 0.11 0.01 0.00 0.00
3.8: 0.12 0.01 0.00 0.00
4.0: 0.09 0.01 0.00 0.00
4.2: 0.14 0.01 0.00 0.00
4.4: 0.24 0.01 0.00 0.00
4.6: 0.20 0.01 0.00 0.00
4.8: 0.26 0.01 0.00 0.00
5.0: 0.36 0.01 0.00 0.00
5.2: 0.39 0.02 0.00 0.00
5.4: 0.47 0.02 0.00 0.00
5.6: 0.48 0.02 0.00 0.00
5.8: 0.54 0.02 0.00 0.00
6.0: 0.64 0.03 0.00 0.00
6.2: 0.61 0.03 0.00 0.00
6.4: 0.56 0.02 0.00 0.00
6.6: 0.55 0.03 0.00 0.00
6.8: 0.63 0.03 0.00 0.00
7.0: 0.71 0.04 0.01 0.00
7.2: 0.78 0.04 0.00 0.00
7.4: 0.91 0.05 0.01 0.00
7.6: 0.86 0.05 0.01 0.00

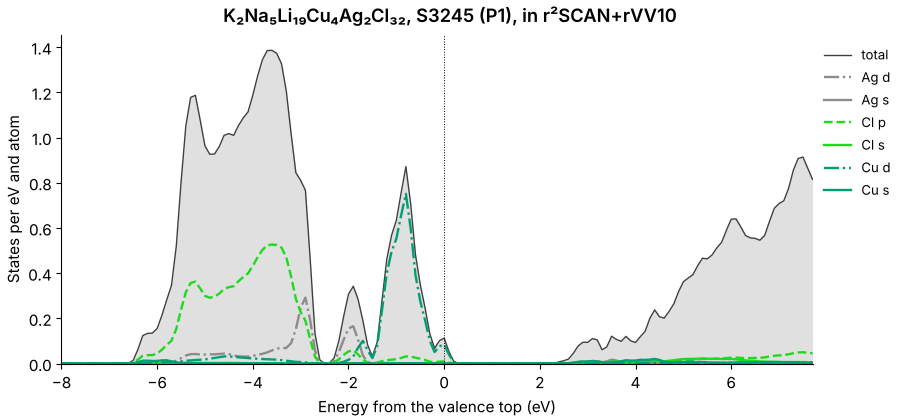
Density of states of S3245, smeared by 0.1 eV. The gap on the k-mesh is 2.48 eV. The valence top has most weight on Cu d, and the conduction bottom on Cl s. No bands along a path were calculated for this cell of 64 atoms.

S326, an ordered state of polymorph S334, has 64 atoms in the cell that was calculated.
Relaxed:
P1; a 12.153, b 12.180, c 12.476, α 70.7, β 60.9, γ 60.4
K 0.411 0.038 0.429
K 0.000 0.333 0.476
Na 0.260 0.506 0.256
Na 0.528 0.307 0.446
Na 0.774 0.488 0.263
Na 0.667 0.881 0.617
Na 0.909 0.067 0.415
Li 0.371 0.164 0.858
Li 0.513 0.215 0.021
Li 0.640 0.431 0.058
Li 0.266 0.540 0.708
Li 0.395 0.587 0.902
Li 0.139 0.429 0.050
Li 0.873 0.692 0.325
Li 0.883 0.589 0.897
Li 0.009 0.785 0.967
Li 0.634 0.843 0.157
Li 0.375 0.689 0.331
Li 0.519 0.690 0.556
Li 0.248 0.935 0.829
Li 0.491 0.796 0.980
Li 0.252 0.050 0.200
Li 0.745 0.951 0.825
Li 0.869 0.159 0.863
Li 0.757 0.047 0.203
Li 0.621 0.321 0.674
Cu 0.007 0.699 0.543
Cu 0.749 0.531 0.723
Cu 0.116 0.852 0.169
Cu 0.005 0.213 0.022
Ag 0.161 0.328 0.675
Ag 0.122 0.884 0.609
Cl 0.801 0.215 0.057
Cl 0.196 0.142 0.847
Cl 0.546 0.495 0.256
Cl 0.459 0.419 0.048
Cl 0.416 0.324 0.692
Cl 0.291 0.321 0.442
Cl 0.679 0.605 0.905
Cl 0.065 0.566 0.703
Cl 0.041 0.503 0.240
Cl 0.957 0.418 0.038
Cl 0.339 0.681 0.537
Cl 0.661 0.717 0.342
Cl 0.198 0.593 0.901
Cl 0.573 0.522 0.707
Cl 0.934 0.844 0.162
Cl 0.817 0.778 0.969
Cl 0.847 0.647 0.538
Cl 0.158 0.725 0.345
Cl 0.543 0.961 0.838
Cl 0.440 0.862 0.651
Cl 0.434 0.846 0.173
Cl 0.303 0.777 0.989
Cl 0.680 0.058 0.414
Cl 0.068 0.057 0.177
Cl 0.050 0.954 0.815
Cl 0.891 0.899 0.619
Cl 0.305 0.218 0.051
Cl 0.694 0.164 0.825
Cl 0.151 0.060 0.418
Cl 0.587 0.050 0.162
Cl 0.916 0.332 0.739
Cl 0.760 0.310 0.461
K has 5 or 6 Cl at 2.92–3.50 Å; Na has 4 or 5 Cl at 2.63–3.22 Å; Li has 4 Cl at 2.30–2.42 Å; Cu has 4 Cl at 2.28–2.38 Å; Ag has 4 Cl at 2.56–2.67 Å.
By those neighbours, the K polyhedra share edges with one another and form isolated groups; the Na polyhedra share corners and edges with one another and form chains; the Li polyhedra share corners with one another and form a three-dimensional network; the Cu polyhedra share corners with one another and form isolated groups; no two Ag share an anion. All the bonds between cations and anions together form a three-dimensional network.
Volume 21.77 Å³/atom. Energy +18.6 meV/atom above DFT's lowest, where the learned potential had +3.5 above its own lowest of these.
On the final k-mesh, 2×3×2, the largest force is 0.027 eV/Å.
The gap is 2.47 eV, and direct to within 0.005 eV.
The valence top lies at k = (0.000, 0.333, 0.000) in the calculated cell's axes, and is 90% Cu d and 8% Cl p. Its inverse masses along x, y and z are 0.02, 0.01 and 0.03 per electron mass.
The conduction bottom lies at k = (0.000, 0.000, 0.000) in the calculated cell's axes, and is 35% Cl s, 20% Ag s, 12% Cl p, 11% Cu s and 10% K s. Its inverse masses along x, y and z are 1.82, 1.71 and 1.73 per electron mass.
The relaxation and the bands in r²SCAN+rVV10 took 2808 s on 60 CPU cores (AMD EPYC).
In our DFT code, on that code's own k-mesh, r²SCAN without rVV10 gives a gap of 2.55 eV and the hybrid with 33.6% exact exchange 5.79 eV. That share is 1/ε∞, with ε∞ = 2.97 from r²SCAN's linear response for S313, since this one's own ε∞ wasn't calculated. Adding the shift gives 5.70 eV.

S334, an ordered state, has 64 atoms in the cell that was calculated.
Relaxed:
P1; a 12.137, b 12.189, c 12.468, α 81.4, β 60.9, γ 60.5
K 0.157 0.967 0.425
K 0.522 0.669 0.478
Na 0.968 0.509 0.261
Na 0.022 0.698 0.446
Na 0.470 0.506 0.257
Na 0.714 0.122 0.614
Na 0.672 0.931 0.419
Li 0.769 0.839 0.855
Li 0.963 0.788 0.026
Li 0.809 0.568 0.049
Li 0.024 0.459 0.707
Li 0.216 0.412 0.895
Li 0.301 0.572 0.055
Li 0.295 0.313 0.329
Li 0.703 0.413 0.899
Li 0.525 0.206 0.977
Li 0.710 0.151 0.165
Li 0.799 0.312 0.319
Li 0.922 0.315 0.552
Li 0.921 0.071 0.825
Li 0.209 0.156 0.153
Li 0.040 0.957 0.198
Li 0.429 0.049 0.819
Li 0.267 0.842 0.860
Li 0.471 0.785 0.013
Li 0.546 0.951 0.200
Cu 0.447 0.308 0.541
Cu 0.526 0.471 0.723
Cu 0.027 0.215 0.965
Cu 0.704 0.682 0.671
Ag 0.155 0.677 0.677
Ag 0.265 0.120 0.606
Cl 0.647 0.782 0.047
Cl 0.952 0.865 0.846
Cl 0.709 0.502 0.240
Cl 0.003 0.579 0.038
Cl 0.889 0.677 0.692
Cl 0.259 0.687 0.445
Cl 0.902 0.402 0.900
Cl 0.229 0.438 0.701
Cl 0.199 0.509 0.255
Cl 0.495 0.583 0.041
Cl 0.121 0.322 0.534
Cl 0.495 0.284 0.343
Cl 0.412 0.397 0.903
Cl 0.718 0.482 0.705
Cl 0.393 0.156 0.172
Cl 0.704 0.225 0.984
Cl 0.615 0.356 0.536
Cl 0.996 0.282 0.338
Cl 0.616 0.041 0.835
Cl 0.906 0.142 0.648
Cl 0.903 0.159 0.154
Cl 0.215 0.222 0.965
Cl 0.904 0.946 0.410
Cl 0.255 0.949 0.155
Cl 0.134 0.048 0.813
Cl 0.486 0.107 0.616
Cl 0.139 0.787 0.055
Cl 0.485 0.834 0.816
Cl 0.428 0.941 0.418
Cl 0.751 0.944 0.181
Cl 0.340 0.669 0.739
Cl 0.781 0.687 0.460
K has 5 or 6 Cl at 2.91–3.48 Å; Na has 4 or 5 Cl at 2.64–2.91 Å; Li has 4 Cl at 2.30–2.44 Å; Cu has 4 Cl at 2.28–2.39 Å; Ag has 4 Cl at 2.55–2.66 Å.
By those neighbours, the K polyhedra share edges with one another and form isolated groups; the Na polyhedra share corners and edges with one another and form isolated groups; the Li polyhedra share corners with one another and form a three-dimensional network; the Cu polyhedra share corners with one another and form isolated groups; no two Ag share an anion. All the bonds between cations and anions together form a three-dimensional network.
Volume 21.77 Å³/atom. Energy +19.0 meV/atom above DFT's lowest, where the learned potential had +3.5 above its own lowest of these.
On the final k-mesh, 3×2×2, the largest force is 0.032 eV/Å.
The gap is 2.56 eV, and the smallest direct one 2.56 eV.
The valence top lies at k = (0.333, 0.000, 0.500) in the calculated cell's axes, and is 90% Cu d and 8% Cl p. Its inverse masses along x, y and z are 0.04, 0.03 and 0.01 per electron mass.
The conduction bottom lies at k = (0.000, 0.000, 0.000) in the calculated cell's axes, and is 35% Cl s, 19% Ag s, 13% Cu s, 11% Cl p and 10% K s. Its inverse masses along x, y and z are 1.81, 1.84 and 1.68 per electron mass.
The relaxation and the bands in r²SCAN+rVV10 took 5414 s on 60 CPU cores (Intel(R) Xeon(R) Processor).
In our DFT code, on that code's own k-mesh, r²SCAN without rVV10 gives a gap of 2.64 eV and the hybrid with 33.6% exact exchange 5.86 eV. That share is 1/ε∞, with ε∞ = 2.97 from r²SCAN's linear response for S313, since this one's own ε∞ wasn't calculated. Adding the shift gives 5.78 eV.

S367, an ordered state, assigned to no polymorph, has 64 atoms in the cell that was calculated.
Its relaxation, from the learned potential's structure, with the volume in Å³/atom, the pressure in GPa, the largest force in eV/Å and the energy in meV/atom above the last step's:
18.817 -0.06 0.253 +1.06
18.443 +0.56 0.254 +1.62
18.807 -0.01 0.135 +0.23
18.761 +0.12 0.099 +0.13
18.744 +0.08 0.067 +0.09
18.797 +0.03 0.044 +0.07
18.784 +0.07 0.021 0.00
Relaxed:
P1; a 9.796, b 10.424, c 13.366, α 67.1, β 89.0, γ 74.0
K 0.031 0.058 0.530
K 0.719 0.570 0.587
Na 0.962 0.209 0.734
Na 0.446 0.973 0.468
Na 0.177 0.858 0.334
Na 0.564 0.779 0.272
Na 0.173 0.360 0.333
Li 0.071 0.031 0.032
Li 0.573 0.265 0.810
Li 0.441 0.965 0.976
Li 0.825 0.895 0.920
Li 0.203 0.831 0.863
Li 0.575 0.770 0.795
Li 0.951 0.698 0.745
Li 0.797 0.944 0.354
Li 0.925 0.730 0.198
Li 0.320 0.659 0.143
Li 0.698 0.592 0.088
Li 0.560 0.293 0.244
Li 0.065 0.530 0.034
Li 0.928 0.240 0.204
Li 0.444 0.470 0.968
Li 0.309 0.163 0.149
Li 0.822 0.406 0.912
Li 0.689 0.100 0.083
Li 0.193 0.334 0.867
Cu 0.702 0.045 0.653
Cu 0.059 0.568 0.489
Cu 0.338 0.503 0.486
Cu 0.611 0.357 0.428
Ag 0.331 0.156 0.656
Ag 0.310 0.658 0.664
Cl 0.577 0.520 0.799
Cl 0.815 0.154 0.912
Cl 0.965 0.456 0.755
Cl 0.689 0.350 0.080
Cl 0.361 0.391 0.670
Cl 0.577 0.016 0.809
Cl 0.717 0.274 0.597
Cl 0.441 0.219 0.971
Cl 0.068 0.333 0.537
Cl 0.330 0.899 0.673
Cl 0.431 0.242 0.453
Cl 0.206 0.082 0.862
Cl 0.789 0.171 0.364
Cl 0.058 0.755 0.536
Cl 0.186 0.109 0.326
Cl 0.961 0.933 0.757
Cl 0.555 0.048 0.262
Cl 0.828 0.696 0.374
Cl 0.931 0.986 0.196
Cl 0.700 0.858 0.611
Cl 0.312 0.915 0.143
Cl 0.561 0.532 0.258
Cl 0.692 0.850 0.084
Cl 0.432 0.716 0.460
Cl 0.071 0.779 0.037
Cl 0.317 0.412 0.143
Cl 0.445 0.716 0.971
Cl 0.201 0.607 0.323
Cl 0.817 0.654 0.912
Cl 0.068 0.279 0.036
Cl 0.197 0.584 0.861
Cl 0.932 0.486 0.196
K has 6 Cl at 2.93–3.16 Å; Na has 6 Cl at 2.60–2.86 Å; Li has 4 to 6 Cl at 2.41–2.89 Å (uncounted ones from 2.96); Cu has 3 or 4 Cl at 2.23–2.63 Å; Ag has 6 Cl at 2.61–2.91 Å.
By those neighbours, no two K share an anion; the Na polyhedra share corners and edges with one another and form chains; the Li polyhedra share corners and edges with one another and form sheets; the Cu polyhedra share corners with one another and form isolated groups; the Ag polyhedra share corners with one another and form chains. All the bonds between cations and anions together form a three-dimensional network.

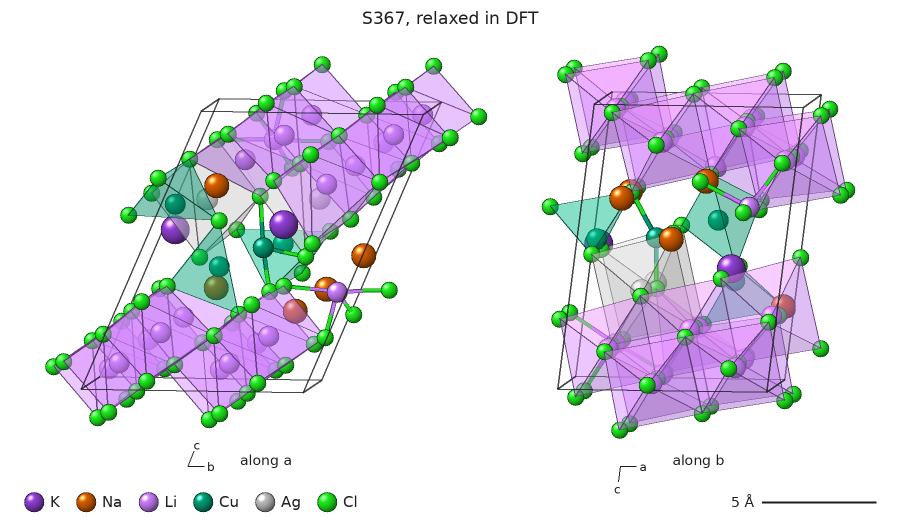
S367, relaxed in DFT, seen along a (left) and along b (right), with its conventional cell outlined. Polyhedra are drawn round Li, Cu and Ag where four to nine neighbours enclose it, and the bonds of K and Na are left out.

Volume 18.78 Å³/atom. Energy +0.5 meV/atom above DFT's lowest, where the learned potential had +3.7 above its own lowest of these.
On the final k-mesh, 3×3×2, the largest force is 0.023 eV/Å.
The gap is 2.70 eV, and the smallest direct one 2.71 eV.
The valence top lies at k = (0.333, 0.333, 0.000) in the calculated cell's axes, and is 89% Cu d and 9% Cl p. Its inverse masses along x, y and z are 0.03, 0.08 and 0.04 per electron mass.
The conduction bottom lies at k = (0.000, 0.000, 0.000) in the calculated cell's axes, and is 26% Cl s, 24% Ag s, 15% Cl p, 15% Cu s and 8% Cu d. Its inverse masses along x, y and z are 1.30, 1.97 and 1.04 per electron mass.
The relaxation and the bands in r²SCAN+rVV10 took 89.57 CPU core-hours.
In our DFT code, on that code's own k-mesh, r²SCAN without rVV10 gives a gap of 2.73 eV and the hybrid with 33.6% exact exchange 5.97 eV. That share is 1/ε∞, with ε∞ = 2.97 from r²SCAN's linear response for S313, since this one's own ε∞ wasn't calculated. Adding the shift gives 5.94 eV.
The density of states per eV and atom, smeared by 0.1 eV, against the energy in eV from the valence top. An orbital's share counts only what lies in the atoms' spheres. Energies with no states are left out. Columns: total, Cl p, Cu d, Ag d.
-6.0: 0.11 0.03 0.00 0.00
-5.8: 0.23 0.06 0.01 0.01
-5.6: 0.30 0.08 0.01 0.01
-5.4: 0.19 0.05 0.01 0.01
-5.2: 0.55 0.17 0.01 0.02
-5.0: 1.05 0.32 0.02 0.03
-4.8: 1.17 0.36 0.02 0.04
-4.6: 1.00 0.31 0.02 0.03
-4.4: 0.89 0.29 0.03 0.04
-4.2: 0.89 0.29 0.03 0.03
-4.0: 0.93 0.32 0.03 0.03
-3.8: 1.00 0.35 0.03 0.03
-3.6: 1.22 0.44 0.02 0.04
-3.4: 1.29 0.48 0.02 0.04
-3.2: 1.36 0.52 0.02 0.05
-3.0: 1.39 0.52 0.01 0.10
-2.8: 1.27 0.44 0.01 0.21
-2.6: 0.85 0.26 0.01 0.21
-2.4: 0.25 0.05 0.00 0.12
-2.2: 0.02 0.00 0.00 0.01
-2.0: 0.09 0.01 0.01 0.04
-1.8: 0.26 0.04 0.03 0.12
-1.6: 0.17 0.02 0.08 0.04
-1.4: 0.11 0.01 0.05 0.03
-1.2: 0.18 0.01 0.11 0.03
-1.0: 0.46 0.02 0.38 0.01
-0.8: 0.70 0.03 0.59 0.01
-0.6: 0.79 0.04 0.66 0.01
-0.4: 0.48 0.03 0.39 0.00
-0.2: 0.19 0.01 0.14 0.00
0.0: 0.24 0.02 0.18 0.00
0.2: 0.02 0.00 0.02 0.00
2.6: 0.01 0.00 0.00 0.00
2.8: 0.03 0.00 0.00 0.00
3.0: 0.06 0.01 0.00 0.00
3.2: 0.06 0.01 0.00 0.00
3.4: 0.08 0.01 0.00 0.00
3.6: 0.09 0.01 0.00 0.00
3.8: 0.11 0.01 0.01 0.00
4.0: 0.09 0.01 0.00 0.00
4.2: 0.09 0.01 0.00 0.00
4.4: 0.12 0.01 0.00 0.00
4.6: 0.15 0.01 0.00 0.00
4.8: 0.11 0.01 0.00 0.00
5.0: 0.23 0.01 0.00 0.00
5.2: 0.30 0.01 0.00 0.00
5.4: 0.32 0.01 0.00 0.00
5.6: 0.39 0.02 0.00 0.00
5.8: 0.43 0.02 0.00 0.00
6.0: 0.49 0.02 0.00 0.00

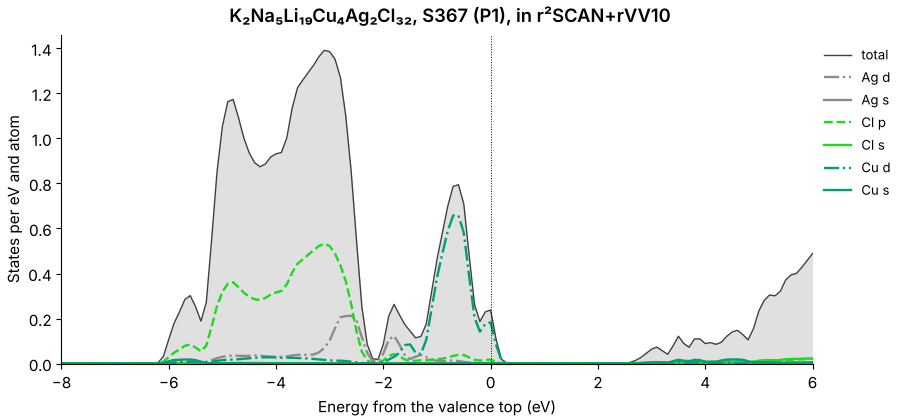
Density of states of S367, smeared by 0.1 eV. The gap on the k-mesh is 2.70 eV. The valence top has most weight on Cu d, and the conduction bottom on Cl s. No bands along a path were calculated for this cell of 64 atoms.

S3932, an ordered state, has 64 atoms in the cell that was calculated.
Relaxed:
P1; a 11.229, b 12.506, c 12.582, α 79.2, β 63.8, γ 63.6
K 0.724 0.647 0.152
K 0.040 0.871 0.380
Na 0.869 0.379 0.621
Na 0.754 0.875 0.857
Na 0.386 0.366 0.634
Na 0.626 0.131 0.353
Na 0.606 0.865 0.627
Li 0.897 0.870 0.113
Li 0.497 0.120 0.120
Li 0.897 0.611 0.369
Li 0.502 0.619 0.616
Li 0.151 0.624 0.868
Li 0.147 0.367 0.123
Li 0.128 0.139 0.370
Li 0.766 0.364 0.365
Li 0.139 0.871 0.637
Li 0.003 0.607 0.646
Li 0.367 0.128 0.883
Li 0.989 0.382 0.885
Li 0.000 0.152 0.108
Li 0.365 0.613 0.390
Li 0.253 0.378 0.372
Li 0.240 0.131 0.633
Li 0.606 0.616 0.878
Li 0.245 0.883 0.884
Li 0.255 0.620 0.123
Cu 0.494 0.371 0.884
Cu 0.749 0.125 0.624
Cu 0.346 0.893 0.115
Cu 0.609 0.385 0.123
Ag 0.480 0.884 0.377
Ag 0.870 0.127 0.883
Cl 0.007 0.001 0.014
Cl 0.603 0.257 0.013
Cl 0.004 0.733 0.234
Cl 0.642 0.981 0.218
Cl 0.018 0.510 0.493
Cl 0.641 0.723 0.476
Cl 0.008 0.258 0.756
Cl 0.594 0.500 0.757
Cl 0.273 0.754 0.750
Cl 0.892 0.005 0.725
Cl 0.258 0.497 0.000
Cl 0.916 0.759 0.974
Cl 0.266 0.249 0.250
Cl 0.913 0.467 0.265
Cl 0.223 0.016 0.512
Cl 0.873 0.235 0.490
Cl 0.525 0.494 0.480
Cl 0.147 0.715 0.551
Cl 0.521 0.230 0.769
Cl 0.116 0.500 0.774
Cl 0.486 0.000 0.003
Cl 0.130 0.266 0.992
Cl 0.402 0.778 0.274
Cl 0.130 0.048 0.222
Cl 0.755 0.271 0.225
Cl 0.375 0.500 0.250
Cl 0.724 0.015 0.514
Cl 0.355 0.250 0.500
Cl 0.751 0.716 0.750
Cl 0.348 0.015 0.765
Cl 0.736 0.491 0.989
Cl 0.367 0.754 0.004
K has 4 or 5 Cl at 2.90–3.35 Å; Na has 4 Cl at 2.60–2.67 Å; Li has 4 Cl at 2.30–2.45 Å; Cu has 4 Cl at 2.30–2.38 Å; Ag has 4 Cl at 2.54–2.63 Å.
By those neighbours, the K polyhedra share corners with one another and form isolated groups; the Na polyhedra share corners with one another and form isolated groups; the Li polyhedra share corners with one another and form a three-dimensional network; the Cu polyhedra share corners with one another and form isolated groups; no two Ag share an anion. All the bonds between cations and anions together form a three-dimensional network.
Volume 22.19 Å³/atom. Energy +33.1 meV/atom above DFT's lowest, where the learned potential had +16.2 above its own lowest of these.
On the final k-mesh, 3×2×2, the largest force is 0.032 eV/Å.
The gap is 2.42 eV, and direct.
The valence top lies at k = (0.000, 0.000, 0.000) in the calculated cell's axes, and is 90% Cu d and 8% Cl p. Its inverse masses along x, y and z are 0.03, 0.03 and 0.04 per electron mass.
The conduction bottom lies at k = (0.000, 0.000, 0.000) in the calculated cell's axes, and is 37% Cl s, 18% Ag s, 13% Cu s, 12% Cl p and 8% K s. Its inverse masses along x, y and z are 1.79, 1.76 and 1.90 per electron mass.
The relaxation and the bands in r²SCAN+rVV10 took 70.3 CPU core-hours.
In our DFT code, on that code's own k-mesh, r²SCAN without rVV10 gives a gap of 2.50 eV and the hybrid with 33.6% exact exchange 5.70 eV. That share is 1/ε∞, with ε∞ = 2.97 from r²SCAN's linear response for S313, since this one's own ε∞ wasn't calculated. Adding the shift gives 5.62 eV.

S5110, an ordered state, has 64 atoms in the cell that was calculated.
Relaxed:
P1; a 9.799, b 9.876, c 13.515, α 71.0, β 88.1, γ 82.7
K 0.859 0.352 0.256
K 0.431 0.601 0.479
Na 0.290 0.901 0.753
Na 0.290 0.045 0.488
Na 0.410 0.538 0.749
Na 0.543 0.154 0.749
Na 0.791 0.404 0.745
Li 0.923 0.909 0.998
Li 0.928 0.005 0.766
Li 0.923 0.109 0.517
Li 0.031 0.538 0.995
Li 0.041 0.656 0.748
Li 0.047 0.782 0.498
Li 0.005 0.920 0.264
Li 0.148 0.173 0.001
Li 0.172 0.259 0.779
Li 0.278 0.796 0.006
Li 0.404 0.417 0.996
Li 0.318 0.914 0.217
Li 0.527 0.052 0.003
Li 0.474 0.537 0.217
Li 0.678 0.773 0.758
Li 0.680 0.877 0.520
Li 0.779 0.292 0.001
Li 0.825 0.523 0.476
Li 0.714 0.756 0.218
Cu 0.139 0.367 0.562
Cu 0.155 0.547 0.275
Cu 0.566 0.226 0.507
Cu 0.673 0.005 0.287
Ag 0.456 0.216 0.253
Ag 0.674 0.667 0.002
Cl 0.960 0.173 0.866
Cl 0.104 0.120 0.636
Cl 0.028 0.413 0.405
Cl 0.250 0.539 0.125
Cl 0.079 0.797 0.881
Cl 0.235 0.758 0.619
Cl 0.064 0.044 0.382
Cl 0.357 0.161 0.102
Cl 0.199 0.435 0.875
Cl 0.340 0.356 0.648
Cl 0.190 0.725 0.343
Cl 0.482 0.795 0.123
Cl 0.330 0.052 0.884
Cl 0.508 0.993 0.626
Cl 0.386 0.324 0.395
Cl 0.605 0.401 0.115
Cl 0.452 0.678 0.886
Cl 0.628 0.642 0.629
Cl 0.468 0.920 0.362
Cl 0.736 0.026 0.123
Cl 0.582 0.303 0.884
Cl 0.739 0.277 0.596
Cl 0.652 0.541 0.338
Cl 0.885 0.669 0.117
Cl 0.717 0.938 0.873
Cl 0.873 0.878 0.637
Cl 0.717 0.121 0.401
Cl 0.987 0.294 0.081
Cl 0.836 0.566 0.866
Cl 0.990 0.531 0.619
Cl 0.836 0.787 0.382
Cl 0.115 0.930 0.101
K has 6 or 7 Cl at 2.82–3.37 Å (uncounted ones from 3.40); Na has 6 Cl at 2.68–2.92 Å; Li has 4 to 6 Cl at 2.31–2.89 Å (uncounted ones from 2.84); Cu has 3 or 4 Cl at 2.22–2.51 Å; Ag has 4 or 6 Cl at 2.52–2.89 Å.
By those neighbours, the K polyhedra share corners with one another and form isolated groups; the Na polyhedra share corners, edges and faces with one another and form chains; the Li polyhedra share corners, edges and faces with one another and form a three-dimensional network; the Cu polyhedra share corners with one another and form isolated groups; the Ag polyhedra share corners with one another and form isolated groups. All the bonds between cations and anions together form a three-dimensional network.
Volume 19.17 Å³/atom. Energy +25.2 meV/atom above DFT's lowest, where the learned potential had +27.3 above its own lowest of these.
On the final k-mesh, 3×3×2, the largest force is 0.031 eV/Å.
The gap is 2.60 eV, and direct to within 0.005 eV.
The valence top lies at k = (-0.333, 0.333, 0.000) in the calculated cell's axes, and is 88% Cu d and 10% Cl p. Its inverse masses along x, y and z are 0.01, 0.03 and 0.03 per electron mass.
The conduction bottom lies at k = (0.000, 0.000, 0.000) in the calculated cell's axes, and is 24% Cl s, 22% Ag s, 17% Cl p, 13% Cu s and 9% Cu d. Its inverse masses along x, y and z are 1.28, 1.33 and 1.20 per electron mass.
The relaxation and the bands in r²SCAN+rVV10 took 99.82 CPU core-hours.
In our DFT code, on that code's own k-mesh, r²SCAN without rVV10 gives a gap of 2.64 eV and the hybrid with 33.6% exact exchange 5.89 eV. That share is 1/ε∞, with ε∞ = 2.97 from r²SCAN's linear response for S313, since this one's own ε∞ wasn't calculated. Adding the shift gives 5.86 eV.

S587, an ordered state, has 64 atoms in the cell that was calculated.
Relaxed:
P1; a 12.142, b 12.171, c 12.439, α 61.1, β 70.2, γ 60.7
K 0.515 0.975 0.257
K 0.305 0.207 0.482
Na 0.480 0.484 0.261
Na 0.300 0.726 0.447
Na 0.334 0.810 0.692
Na 0.050 0.098 0.423
Na 0.053 0.635 0.414
Li 0.209 0.758 0.024
Li 0.425 0.396 0.046
Li 0.545 0.485 0.713
Li 0.427 0.867 0.053
Li 0.696 0.603 0.329
Li 0.583 0.120 0.891
Li 0.800 0.741 0.961
Li 0.864 0.844 0.165
Li 0.683 0.130 0.315
Li 0.693 0.242 0.546
Li 0.929 0.997 0.815
Li 0.784 0.236 0.967
Li 0.846 0.371 0.158
Li 0.035 0.005 0.202
Li 0.952 0.476 0.823
Li 0.160 0.107 0.860
Li 0.211 0.250 0.018
Li 0.048 0.487 0.198
Li 0.320 0.391 0.674
Cu 0.156 0.613 0.860
Cu 0.606 0.625 0.891
Cu 0.739 0.751 0.559
Cu 0.528 0.999 0.721
Ag 0.861 0.852 0.610
Ag 0.886 0.364 0.600
Cl 0.218 0.429 0.039
Cl 0.126 0.819 0.852
Cl 0.484 0.250 0.244
Cl 0.421 0.600 0.026
Cl 0.324 0.574 0.696
Cl 0.295 0.951 0.458
Cl 0.589 0.305 0.904
Cl 0.581 0.663 0.700
Cl 0.494 0.711 0.255
Cl 0.412 0.078 0.027
Cl 0.670 0.448 0.536
Cl 0.754 0.747 0.358
Cl 0.608 0.812 0.895
Cl 0.522 0.201 0.695
Cl 0.842 0.565 0.154
Cl 0.773 0.936 0.980
Cl 0.638 0.975 0.525
Cl 0.711 0.293 0.335
Cl 0.962 0.668 0.813
Cl 0.875 0.059 0.625
Cl 0.835 0.053 0.164
Cl 0.781 0.430 0.972
Cl 0.048 0.862 0.414
Cl 0.049 0.201 0.176
Cl 0.952 0.178 0.815
Cl 0.911 0.556 0.623
Cl 0.204 0.931 0.059
Cl 0.162 0.315 0.823
Cl 0.046 0.335 0.407
Cl 0.069 0.675 0.185
Cl 0.331 0.004 0.738
Cl 0.296 0.482 0.462
K has 5 Cl at 2.95–3.37 Å; Na has 4 or 5 Cl at 2.61–2.94 Å; Li has 4 Cl at 2.30–2.46 Å; Cu has 4 Cl at 2.26–2.46 Å; Ag has 4 Cl at 2.57–2.71 Å.
By those neighbours, the K polyhedra share edges with one another and form isolated groups; the Na polyhedra share corners and edges with one another and form isolated groups; the Li polyhedra share corners with one another and form a three-dimensional network; the Cu polyhedra share corners with one another and form isolated groups; no two Ag share an anion. All the bonds between cations and anions together form a three-dimensional network.
Volume 21.72 Å³/atom. Energy +18.8 meV/atom above DFT's lowest, where the learned potential had +4.7 above its own lowest of these.
On the final k-mesh, 3×2×2, the largest force is 0.039 eV/Å.
The gap is 2.32 eV, and direct to within 0.005 eV.
The valence top lies at k = (0.333, 0.500, 0.500) in the calculated cell's axes, and is 91% Cu d and 7% Cl p. Its inverse masses along x, y and z are 0.02, 0.02 and 0.01 per electron mass.
The conduction bottom lies at k = (0.000, 0.000, 0.000) in the calculated cell's axes, and is 24% Cl s, 23% Ag s, 17% Cl p, 13% Cu d and 11% Cu s. Its inverse masses along x, y and z are 1.42, 1.24 and 1.14 per electron mass.
The relaxation and the bands in r²SCAN+rVV10 took 8354 s on 60 CPU cores (Intel(R) Xeon(R) Processor).
In our DFT code, on that code's own k-mesh, r²SCAN without rVV10 gives a gap of 2.38 eV and the hybrid with 33.6% exact exchange 5.65 eV. That share is 1/ε∞, with ε∞ = 2.97 from r²SCAN's linear response for S313, since this one's own ε∞ wasn't calculated. Adding the shift gives 5.60 eV.
